# The electronic structure of Cs2KZn6H12Au3N6O30, state by state (part 2 of 2)

The nominal charges in Cs2KZn6H12Au3N6O30 are Cs +1, K +1, Zn +2, H +1, Au +1, N +5 and O -2. A search with a learned interatomic potential found its low states, of which a few were chosen to stand for the rest. The states were relaxed in DFT (VASP 6.6.1, r²SCAN+rVV10, PAW, a cutoff of 600 eV, no spin-orbit coupling and no U), keeping their symmetry. They were picked by the potential's energies, as the lowest states of the close polymorphs and of some unlike ones, with samples of the orderings, so some low states are left out. The relaxations used a coarser k-mesh than the final energies and bands. A structure is given by its space group, its conventional cell in Å and degrees, and one atom of each site, with its Wyckoff position and fractional coordinates. Wave vectors and meshes refer to the primitive cell that was calculated, which isn't always the one printed. An atom's neighbours are those within 1.2 times the distance of its nearest, with each distance scaled by the two atoms' covalent radii, and any within the sum of those radii.

F3-1, one ordering of polymorph F3, has 60 atoms in the cell that was calculated.
Its relaxation, from the learned potential's structure, with the volume in Å³/atom, the pressure in GPa, the largest force in eV/Å and the energy in meV/atom above the last step's:
12.845 +0.20 0.316 +1.25
12.589 +0.66 0.318 +0.91
12.540 -0.04 0.494 +0.59
12.574 -0.25 0.117 +0.22
12.643 -0.38 0.535 +0.57
12.599 +0.05 0.168 +0.34
12.599 +0.05 0.308 +0.17
12.604 -0.09 0.334 +0.17
12.597 -0.24 0.088 +0.11
12.577 -0.09 0.200 +0.07
12.578 -0.04 0.067 +0.04
12.594 -0.15 0.089 +0.04
12.594 -0.09 0.089 +0.03
12.344 +0.35 0.121 +0.53
12.595 -0.16 0.111 +0.09
12.578 -0.08 0.032 0.00
Relaxed:
P1; a 8.197, b 8.371, c 12.202, α 79.0, β 88.7, γ 66.9
Cs 0.941 0.933 0.460
Cs 0.428 0.107 0.544
K 0.510 0.519 0.501
Zn 0.127 0.417 0.175
Zn 0.334 0.013 0.081
Zn 0.439 0.391 0.035
Zn 0.780 0.463 0.016
Zn 0.109 0.581 0.890
Zn 0.461 0.830 0.869
H 0.928 0.927 0.862
H 0.199 0.833 0.206
H 0.626 0.816 0.210
H 0.333 0.153 0.892
H 0.707 0.241 0.932
H 0.827 0.438 0.224
H 0.736 0.841 0.798
H 0.985 0.357 0.868
H 0.409 0.377 0.828
H 0.503 0.665 0.061
H 0.180 0.684 0.072
H 0.423 0.168 0.199
Au 0.744 0.641 0.676
Au 0.938 0.054 0.077
Au 0.756 0.830 0.017
N 0.989 0.331 0.596
N 0.121 0.527 0.374
N 0.239 0.745 0.707
N 0.699 0.213 0.720
N 0.354 0.880 0.356
N 0.607 0.294 0.280
O 0.187 0.874 0.124
O 0.907 0.819 0.881
O 0.320 0.042 0.921
O 0.578 0.828 0.135
O 0.900 0.409 0.162
O 0.704 0.255 0.011
O 0.789 0.187 0.807
O 0.308 0.798 0.625
O 0.599 0.146 0.291
O 0.249 0.038 0.344
O 0.832 0.464 0.575
O 0.982 0.636 0.322
O 0.297 0.765 0.339
O 0.686 0.326 0.354
O 0.033 0.238 0.525
O 0.162 0.529 0.471
O 0.138 0.668 0.700
O 0.766 0.130 0.644
O 0.269 0.767 0.804
O 0.229 0.405 0.326
O 0.513 0.831 0.387
O 0.540 0.324 0.707
O 0.080 0.309 0.680
O 0.537 0.413 0.195
O 0.339 0.376 0.893
O 0.522 0.619 0.993
O 0.947 0.457 0.904
O 0.632 0.839 0.759
O 0.337 0.215 0.135
O 0.186 0.573 0.054
Cs has 10 or 11 O at 2.99–3.38 Å; K has 7 O at 2.64–2.94 Å; Zn has 4 to 6 O at 1.89–2.33 Å; H has 1 O at 0.96–0.99 Å; Au has 2 O at 2.00–2.05 Å; N has 3 O at 1.22–1.32 Å.
By those neighbours, the Cs polyhedra share corners, edges and faces with one another and form sheets; no two K share an anion; the Zn polyhedra share corners and edges with one another and form sheets; no two H share an anion; no two Au share an anion; no two N share an anion. All the bonds between cations and anions together form a three-dimensional network.

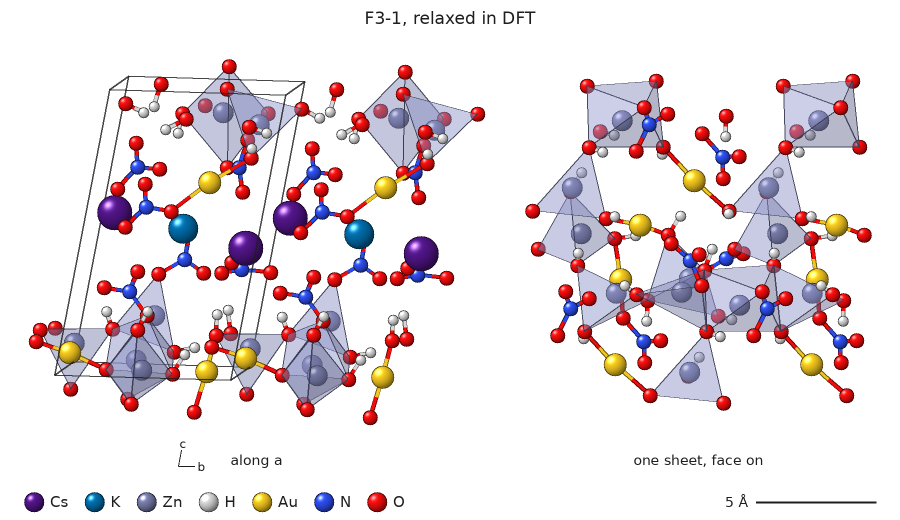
F3-1, relaxed in DFT, seen along a (left) and as one sheet, face on (right), with its conventional cell outlined. Polyhedra are drawn round Zn, and the bonds of Cs and K are left out.

Volume 12.58 Å³/atom. Energy +2.2 meV/atom above DFT's lowest, where the learned potential had +1.7 above its own lowest of these.
On the final k-mesh, 3×3×2, the largest force is 0.038 eV/Å.
The gap is 2.80 eV, and the smallest direct one 2.82 eV.
The valence top lies at k = (0.000, 0.000, 0.000) in the calculated cell's axes, and is 56% Au d, 27% O p, 12% Au s and 3% Zn d. Its inverse masses along x, y and z are 0.26, 0.16 and 0.01 per electron mass.
The conduction bottom lies at k = (0.000, 0.333, 0.000) in the calculated cell's axes, and is 49% O p, 43% N p and 3% O d. Its inverse masses along x, y and z are 0.17, 0.05 and 0.02 per electron mass.
The relaxation and the bands in r²SCAN+rVV10 took 11628 s on 16 CPU cores (AMD EPYC).
In our DFT code, on that code's own k-mesh, r²SCAN without rVV10 gives a gap of 2.78 eV and the hybrid with 36.5% exact exchange 5.80 eV. That share is 1/ε∞, with ε∞ = 2.74 from r²SCAN's linear response for F1-1, since this one's own ε∞ wasn't calculated. Adding the shift gives 5.82 eV.
The density of states per eV and atom, smeared by 0.1 eV, against the energy in eV from the valence top. An orbital's share counts only what lies in the atoms' spheres. Energies with no states are left out. Columns: total, H s, N p, O p, K d, Zn d, Cs p, Au d.
-8.0: 0.27 0.00 0.06 0.13 0.00 0.00 0.00 0.00
-7.8: 0.10 0.01 0.01 0.05 0.00 0.00 0.00 0.00
-7.6: 0.30 0.05 0.00 0.14 0.00 0.02 0.00 0.01
-7.4: 0.19 0.03 0.00 0.09 0.00 0.02 0.01 0.01
-7.2: 0.35 0.04 0.01 0.14 0.00 0.03 0.05 0.01
-7.0: 0.49 0.04 0.01 0.15 0.00 0.05 0.15 0.01
-6.8: 0.69 0.05 0.01 0.18 0.00 0.07 0.26 0.01
-6.6: 0.67 0.04 0.01 0.17 0.00 0.07 0.27 0.01
-6.4: 0.23 0.02 0.00 0.08 0.00 0.04 0.04 0.01
-6.2: 0.27 0.01 0.00 0.10 0.00 0.09 0.00 0.02
-6.0: 0.36 0.00 0.00 0.11 0.00 0.17 0.00 0.02
-5.8: 0.49 0.00 0.00 0.13 0.00 0.26 0.00 0.02
-5.6: 0.47 0.00 0.00 0.11 0.00 0.29 0.00 0.01
-5.4: 0.43 0.00 0.00 0.09 0.00 0.27 0.00 0.01
-5.2: 0.48 0.00 0.00 0.09 0.00 0.31 0.00 0.01
-5.0: 0.63 0.00 0.00 0.10 0.00 0.44 0.00 0.01
-4.8: 0.67 0.01 0.00 0.09 0.00 0.50 0.00 0.01
-4.6: 0.70 0.01 0.00 0.10 0.00 0.51 0.00 0.01
-4.4: 0.60 0.01 0.00 0.10 0.00 0.41 0.00 0.01
-4.2: 0.35 0.01 0.00 0.08 0.00 0.19 0.00 0.01
-4.0: 0.34 0.01 0.00 0.10 0.00 0.15 0.00 0.02
-3.8: 0.36 0.00 0.00 0.13 0.00 0.13 0.00 0.03
-3.6: 0.36 0.00 0.00 0.15 0.00 0.08 0.00 0.04
-3.4: 0.46 0.00 0.00 0.21 0.00 0.09 0.00 0.04
-3.2: 0.57 0.00 0.00 0.30 0.00 0.08 0.00 0.04
-3.0: 0.90 0.00 0.00 0.54 0.00 0.08 0.01 0.05
-2.8: 1.07 0.00 0.00 0.67 0.00 0.06 0.01 0.06
-2.6: 0.99 0.00 0.00 0.61 0.00 0.06 0.01 0.07
-2.4: 0.81 0.00 0.00 0.49 0.00 0.05 0.00 0.07
-2.2: 0.58 0.00 0.00 0.32 0.00 0.06 0.00 0.08
-2.0: 0.43 0.00 0.00 0.17 0.00 0.05 0.00 0.13
-1.8: 0.65 0.00 0.00 0.17 0.00 0.06 0.00 0.32
-1.6: 0.69 0.00 0.00 0.21 0.00 0.04 0.00 0.32
-1.4: 0.57 0.00 0.00 0.26 0.00 0.04 0.00 0.16
-1.2: 0.71 0.00 0.00 0.41 0.00 0.06 0.00 0.11
-1.0: 0.54 0.00 0.00 0.32 0.00 0.03 0.00 0.09
-0.8: 0.50 0.00 0.00 0.24 0.00 0.03 0.00 0.14
-0.6: 0.30 0.00 0.00 0.12 0.00 0.02 0.00 0.09
-0.4: 0.09 0.00 0.00 0.03 0.00 0.01 0.00 0.03
-0.2: 0.04 0.00 0.00 0.01 0.00 0.00 0.00 0.02
0.0: 0.12 0.00 0.00 0.02 0.00 0.00 0.00 0.05
0.2: 0.01 0.00 0.00 0.00 0.00 0.00 0.00 0.00
2.6: 0.01 0.00 0.00 0.00 0.00 0.00 0.00 0.00
2.8: 0.13 0.00 0.04 0.05 0.00 0.00 0.00 0.00
3.0: 0.21 0.00 0.07 0.08 0.00 0.00 0.00 0.00
3.2: 0.48 0.00 0.16 0.18 0.00 0.00 0.00 0.01
3.4: 0.17 0.00 0.05 0.07 0.00 0.00 0.00 0.00
3.6: 0.06 0.00 0.01 0.02 0.00 0.00 0.00 0.01
3.8: 0.06 0.00 0.00 0.01 0.00 0.00 0.00 0.01
4.0: 0.04 0.00 0.00 0.01 0.00 0.00 0.00 0.01
4.2: 0.09 0.00 0.00 0.02 0.00 0.00 0.00 0.02
4.4: 0.13 0.00 0.00 0.02 0.00 0.00 0.00 0.02
4.6: 0.08 0.00 0.00 0.01 0.00 0.00 0.00 0.01
4.8: 0.08 0.00 0.00 0.01 0.00 0.00 0.00 0.01
5.0: 0.07 0.00 0.00 0.01 0.00 0.00 0.00 0.01
5.2: 0.13 0.00 0.00 0.02 0.00 0.00 0.00 0.01
5.4: 0.14 0.00 0.00 0.02 0.00 0.00 0.00 0.01
5.6: 0.12 0.00 0.00 0.02 0.00 0.00 0.00 0.00
5.8: 0.13 0.00 0.00 0.02 0.00 0.00 0.00 0.00
6.0: 0.14 0.00 0.00 0.02 0.00 0.00 0.00 0.00
6.2: 0.17 0.00 0.00 0.02 0.00 0.00 0.00 0.00
6.4: 0.15 0.00 0.00 0.02 0.00 0.00 0.00 0.00
6.6: 0.17 0.00 0.00 0.02 0.00 0.00 0.00 0.00
6.8: 0.17 0.00 0.00 0.02 0.00 0.00 0.00 0.00
7.0: 0.21 0.00 0.00 0.02 0.00 0.00 0.00 0.00
7.2: 0.27 0.00 0.00 0.03 0.00 0.00 0.00 0.00
7.4: 0.32 0.00 0.00 0.03 0.01 0.00 0.00 0.00
7.6: 0.33 0.00 0.00 0.04 0.01 0.00 0.00 0.00
7.8: 0.29 0.00 0.00 0.04 0.00 0.00 0.00 0.00
8.0: 0.34 0.00 0.00 0.04 0.01 0.00 0.00 0.00
8.2: 0.34 0.00 0.00 0.05 0.01 0.00 0.00 0.00
8.4: 0.32 0.00 0.00 0.04 0.01 0.00 0.00 0.00
8.6: 0.32 0.00 0.00 0.04 0.01 0.00 0.00 0.00
8.8: 0.36 0.00 0.00 0.05 0.01 0.00 0.00 0.00
9.0: 0.38 0.00 0.00 0.06 0.01 0.00 0.00 0.00
9.2: 0.35 0.00 0.00 0.05 0.01 0.00 0.00 0.00
9.4: 0.39 0.00 0.01 0.06 0.01 0.00 0.00 0.00
9.6: 0.39 0.00 0.01 0.06 0.02 0.00 0.00 0.00
9.8: 0.41 0.00 0.01 0.06 0.02 0.00 0.00 0.00
10.0: 0.37 0.00 0.01 0.05 0.03 0.00 0.00 0.00
10.2: 0.36 0.00 0.01 0.05 0.03 0.00 0.00 0.00
10.4: 0.36 0.00 0.01 0.05 0.02 0.00 0.00 0.00
10.6: 0.37 0.01 0.01 0.05 0.03 0.00 0.00 0.00
10.8: 0.38 0.01 0.01 0.05 0.04 0.00 0.00 0.00
11.0: 0.37 0.01 0.01 0.04 0.05 0.00 0.00 0.00
11.2: 0.35 0.01 0.01 0.04 0.04 0.00 0.00 0.00

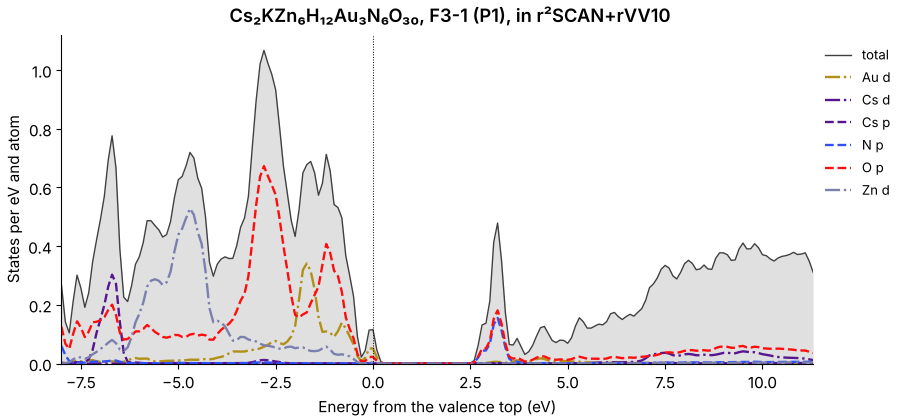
Density of states of F3-1, smeared by 0.1 eV. The gap on the k-mesh is 2.80 eV. The valence top has most weight on Au d, and the conduction bottom on O p. No bands along a path were calculated for this cell of 60 atoms.

S113, an ordered state, has 60 atoms in the cell that was calculated.
The relaxation didn't finish. Its last structure:
P1; a 8.797, b 8.802, c 11.566, α 85.8, β 89.5, γ 60.3
Cs 0.599 0.783 0.612
Cs 0.422 0.425 0.409
K 0.932 0.135 0.527
Zn 0.099 0.476 0.801
Zn 0.222 0.533 0.045
Zn 0.519 0.257 0.922
Zn 0.785 0.740 0.966
Zn 0.241 0.137 0.033
Zn 0.474 0.703 0.136
H 0.022 0.207 0.203
H 0.298 0.868 0.933
H 0.679 0.380 0.829
H 0.200 0.716 0.190
H 0.722 0.992 0.074
H 0.911 0.781 0.785
H 0.706 0.431 0.246
H 0.980 0.501 0.115
H 0.445 0.220 0.129
H 0.585 0.629 0.943
H 0.178 0.166 0.818
H 0.302 0.594 0.841
Au 0.830 0.603 0.322
Au 0.983 0.956 0.984
Au 0.844 0.326 0.020
N 0.999 0.773 0.429
N 0.095 0.374 0.585
N 0.409 0.984 0.287
N 0.773 0.121 0.240
N 0.193 0.882 0.725
N 0.599 0.198 0.681
O 0.226 0.925 0.998
O 0.042 0.267 0.136
O 0.306 0.621 0.163
O 0.641 0.396 0.908
O 0.879 0.693 0.809
O 0.732 0.991 0.989
O 0.822 0.967 0.220
O 0.402 0.884 0.364
O 0.625 0.325 0.682
O 0.063 0.865 0.708
O 0.854 0.863 0.469
O 0.953 0.404 0.630
O 0.195 0.018 0.689
O 0.619 0.121 0.592
O 0.123 0.799 0.441
O 0.150 0.292 0.499
O 0.411 0.119 0.303
O 0.867 0.157 0.303
O 0.415 0.945 0.178
O 0.186 0.432 0.634
O 0.328 0.760 0.780
O 0.633 0.246 0.196
O 0.029 0.640 0.370
O 0.553 0.142 0.772
O 0.376 0.262 0.057
O 0.577 0.722 0.989
O 0.983 0.600 0.072
O 0.647 0.554 0.263
O 0.283 0.502 0.881
O 0.181 0.244 0.872
Cs has 8 or 10 O at 3.02–3.63 Å (uncounted ones from 3.69); K has 9 O at 2.63–3.03 Å; Zn has 4 or 5 O at 1.91–2.26 Å; H has 1 O at 0.97–0.98 Å; Au has 2 O at 2.00–2.08 Å; N has 3 O at 1.23–1.32 Å.
By those neighbours, the Cs polyhedra share corners with one another and form isolated groups; no two K share an anion; the Zn polyhedra share corners and edges with one another and form sheets; no two H share an anion; no two Au share an anion; no two N share an anion. All the bonds between cations and anions together form a three-dimensional network.
Volume 12.92 Å³/atom. Energy +10.0 meV/atom above DFT's lowest, where the learned potential had +7.2 above its own lowest of these.
On the final k-mesh, 3×3×2, the largest force is 0.046 eV/Å.
The gap is 2.62 eV, and the smallest direct one 2.70 eV.
The valence top lies at k = (0.333, 0.000, 0.000) in the calculated cell's axes, and is 60% Au d, 24% O p and 12% Au s. Its inverse masses along x, y and z are 0.19, 0.46 and 0.01 per electron mass.
The conduction bottom lies at k = (0.000, 0.000, 0.500) in the calculated cell's axes, and is 35% O p, 29% N p, 11% Au d, 9% O s and 9% Zn s. Its inverse masses along x, y and z are 0.77, 0.68 and 0.09 per electron mass.
The relaxation and the bands in r²SCAN+rVV10 took 9241 s on 16 CPU cores (AMD EPYC).
In our DFT code, on that code's own k-mesh, r²SCAN without rVV10 gives a gap of 2.59 eV and the hybrid with 36.5% exact exchange 5.53 eV. That share is 1/ε∞, with ε∞ = 2.74 from r²SCAN's linear response for F1-1, since this one's own ε∞ wasn't calculated. Adding the shift gives 5.55 eV.

S142, an ordered state, has 60 atoms in the cell that was calculated.
Relaxed:
P1; a 7.541, b 9.474, c 11.884, α 90.5, β 96.2, γ 109.2
Cs 0.287 0.687 0.684
Cs 0.520 0.181 0.354
K 0.911 0.015 0.517
Zn 0.615 0.333 0.718
Zn 0.797 0.589 0.877
Zn 0.603 0.766 0.028
Zn 0.525 0.219 0.983
Zn 0.147 0.713 0.113
Zn 0.360 0.447 0.114
H 0.308 0.187 0.121
H 0.269 0.023 0.859
H 0.261 0.561 0.943
H 0.809 0.584 0.077
H 0.841 0.973 0.165
H 0.678 0.786 0.830
H 0.108 0.473 0.229
H 0.668 0.640 0.203
H 0.763 0.086 0.018
H 0.338 0.863 0.979
H 0.447 0.408 0.873
H 0.870 0.562 0.684
Au 0.417 0.625 0.342
Au 0.065 0.991 0.016
Au 0.006 0.313 0.960
N 0.740 0.633 0.496
N 0.288 0.329 0.570
N 0.105 0.838 0.315
N 0.982 0.220 0.273
N 0.972 0.900 0.754
N 0.568 0.066 0.636
O 0.306 0.032 0.940
O 0.427 0.268 0.118
O 0.913 0.597 0.031
O 0.269 0.461 0.950
O 0.620 0.701 0.876
O 0.818 0.944 0.085
O 0.147 0.231 0.257
O 0.953 0.735 0.293
O 0.678 0.196 0.611
O 0.808 0.907 0.734
O 0.630 0.714 0.467
O 0.288 0.201 0.550
O 0.108 0.998 0.719
O 0.538 0.960 0.568
O 0.881 0.698 0.564
O 0.159 0.374 0.531
O 0.149 0.916 0.404
O 0.868 0.094 0.294
O 0.226 0.866 0.242
O 0.428 0.420 0.635
O 0.003 0.796 0.809
O 0.927 0.331 0.268
O 0.699 0.506 0.458
O 0.500 0.058 0.727
O 0.747 0.168 0.972
O 0.347 0.772 0.016
O 0.610 0.604 0.128
O 0.221 0.550 0.205
O 0.855 0.495 0.746
O 0.554 0.372 0.871
Cs has 9 or 10 O at 3.01–3.66 Å; K has 9 O at 2.72–3.11 Å; Zn has 4 or 5 O at 1.89–2.29 Å; H has 1 O at 0.97–1.00 Å; Au has 2 O at 2.01–2.04 Å; N has 3 O at 1.22–1.32 Å.
By those neighbours, the Cs polyhedra share corners with one another and form isolated groups; no two K share an anion; the Zn polyhedra share corners and edges with one another and form chains; no two H share an anion; no two Au share an anion; no two N share an anion. All the bonds between cations and anions together form a three-dimensional network.
Volume 13.27 Å³/atom. Energy +12.2 meV/atom above DFT's lowest, where the learned potential had +8.3 above its own lowest of these.
On the final k-mesh, 4×3×2, the largest force is 0.037 eV/Å.
The gap is 2.82 eV, and direct.
The valence top lies at k = (0.000, 0.000, 0.500) in the calculated cell's axes, and is 54% Au d, 27% O p, 14% Au s and 3% Zn d. Its inverse masses along x, y and z are 0.39, 0.79 and 0.02 per electron mass.
The conduction bottom lies at k = (0.000, 0.000, 0.500) in the calculated cell's axes, and is 41% O p, 35% N p, 8% Au d, 5% O s and 4% Zn s. Its inverse masses along x, y and z are 0.38, 0.28 and 0.17 per electron mass.
The relaxation and the bands in r²SCAN+rVV10 took 26988 s on 16 CPU cores (AMD EPYC).
In our DFT code, on that code's own k-mesh, r²SCAN without rVV10 gives a gap of 2.81 eV and the hybrid with 36.5% exact exchange 5.79 eV. That share is 1/ε∞, with ε∞ = 2.74 from r²SCAN's linear response for F1-1, since this one's own ε∞ wasn't calculated. Adding the shift gives 5.80 eV.

S159, an ordered state, has 60 atoms in the cell that was calculated.
Relaxed:
P1; a 8.671, b 8.741, c 11.825, α 94.7, β 92.4, γ 117.7
Cs 0.367 0.586 0.658
Cs 0.578 0.178 0.410
K 0.019 0.909 0.503
Zn 0.880 0.421 0.812
Zn 0.801 0.258 0.044
Zn 0.473 0.220 0.924
Zn 0.218 0.472 0.974
Zn 0.768 0.639 0.029
Zn 0.557 0.847 0.116
H 0.020 0.793 0.197
H 0.709 0.848 0.921
H 0.301 0.935 0.831
H 0.786 0.120 0.209
H 0.302 0.279 0.078
H 0.055 0.281 0.796
H 0.323 0.873 0.237
H 0.042 0.537 0.115
H 0.601 0.376 0.128
H 0.402 0.767 0.932
H 0.811 0.660 0.820
H 0.693 0.107 0.840
Au 0.287 0.614 0.325
Au 0.018 0.068 0.987
Au 0.171 0.842 0.017
N 0.022 0.308 0.401
N 0.911 0.531 0.605
N 0.683 0.667 0.272
N 0.192 0.103 0.249
N 0.799 0.918 0.715
N 0.356 0.171 0.682
O 0.776 0.868 0.994
O 0.991 0.716 0.126
O 0.692 0.095 0.151
O 0.355 0.960 0.909
O 0.093 0.403 0.820
O 0.272 0.272 0.996
O 0.056 0.111 0.227
O 0.729 0.797 0.340
O 0.334 0.021 0.685
O 0.927 0.057 0.699
O 0.191 0.412 0.419
O 0.036 0.642 0.672
O 0.785 0.776 0.672
O 0.330 0.222 0.591
O 0.959 0.193 0.464
O 0.892 0.551 0.504
O 0.689 0.535 0.293
O 0.188 0.981 0.304
O 0.624 0.668 0.168
O 0.800 0.392 0.643
O 0.680 0.917 0.774
O 0.336 0.210 0.218
O 0.937 0.332 0.325
O 0.405 0.279 0.772
O 0.641 0.380 0.053
O 0.427 0.691 0.977
O 0.038 0.434 0.075
O 0.401 0.821 0.242
O 0.706 0.215 0.881
O 0.797 0.576 0.872
Cs has 7 or 10 O at 3.02–3.38 Å; K has 9 O at 2.78–3.24 Å; Zn has 4 or 5 O at 1.90–2.18 Å; H has 1 O at 0.96–0.98 Å; Au has 2 O at 1.98–2.08 Å; N has 3 O at 1.22–1.32 Å.
By those neighbours, the Cs polyhedra share corners with one another and form isolated groups; no two K share an anion; the Zn polyhedra share corners and edges with one another and form sheets; no two H share an anion; no two Au share an anion; no two N share an anion. All the bonds between cations and anions together form a three-dimensional network.
Volume 13.13 Å³/atom. Energy +11.6 meV/atom above DFT's lowest, where the learned potential had +8.6 above its own lowest of these.
On the final k-mesh, 3×3×2, the largest force is 0.034 eV/Å.
The gap is 2.65 eV, and the smallest direct one 2.71 eV.
The valence top lies at k = (0.333, 0.000, 0.000) in the calculated cell's axes, and is 59% Au d, 24% O p and 12% Au s. Its inverse masses along x, y and z are 0.35, 0.25 and 0.00 per electron mass.
The conduction bottom lies at k = (0.000, 0.000, 0.000) in the calculated cell's axes, and is 36% O p, 31% N p, 10% Au d, 8% O s and 8% Zn s. Its inverse masses along x, y and z are 0.55, 0.63 and 0.20 per electron mass.
The relaxation and the bands in r²SCAN+rVV10 took 8509 s on 16 CPU cores (AMD EPYC).
In our DFT code, on that code's own k-mesh, r²SCAN without rVV10 gives a gap of 2.62 eV and the hybrid with 36.5% exact exchange 5.59 eV. That share is 1/ε∞, with ε∞ = 2.74 from r²SCAN's linear response for F1-1, since this one's own ε∞ wasn't calculated. Adding the shift gives 5.62 eV.

S16, an ordered state, has 60 atoms in the cell that was calculated.
Its relaxation, from the learned potential's structure, with the volume in Å³/atom, the pressure in GPa, the largest force in eV/Å and the energy in meV/atom above the last step's:
12.729 +0.25 0.296 +1.39
12.476 +0.69 0.299 +1.11
12.427 +0.07 0.432 +0.70
12.456 -0.29 0.134 +0.49
12.515 -0.30 0.258 +0.52
12.480 -0.01 0.139 +0.32
12.447 -0.02 0.150 +0.31
12.429 -0.15 0.071 +0.23
12.418 -0.20 0.233 +0.26
12.440 -0.08 0.106 +0.18
12.429 -0.10 0.131 +0.18
12.418 -0.12 0.060 +0.15
12.411 -0.12 0.100 +0.16
12.423 -0.10 0.084 +0.12
12.423 -0.08 0.086 +0.01
12.177 +0.43 0.087 +0.43
12.433 -0.15 0.057 +0.03
12.422 -0.19 0.017 0.00
12.368 -0.04 0.150 +0.03
12.390 -0.08 0.030 0.00
Relaxed:
P1; a 8.285, b 9.060, c 11.402, α 75.9, β 85.5, γ 63.7
Cs 0.576 0.597 0.349
Cs 0.357 0.196 0.601
K 0.908 0.876 0.497
Zn 0.115 0.406 0.176
Zn 0.350 0.071 0.011
Zn 0.458 0.321 0.061
Zn 0.803 0.426 0.033
Zn 0.151 0.520 0.879
Zn 0.493 0.771 0.854
H 0.697 0.718 0.666
H 0.999 0.852 0.796
H 0.193 0.945 0.205
H 0.637 0.943 0.148
H 0.201 0.027 0.849
H 0.699 0.283 0.899
H 0.930 0.267 0.241
H 0.778 0.778 0.758
H 0.959 0.396 0.843
H 0.464 0.262 0.849
H 0.584 0.702 0.062
H 0.358 0.105 0.227
Au 0.945 0.084 0.052
Au 0.797 0.840 0.967
Au 0.203 0.728 0.083
N 0.897 0.483 0.581
N 0.115 0.551 0.359
N 0.356 0.622 0.705
N 0.804 0.154 0.725
N 0.218 0.993 0.418
N 0.633 0.193 0.296
O 0.207 0.938 0.119
O 0.960 0.764 0.829
O 0.325 0.996 0.868
O 0.602 0.900 0.089
O 0.896 0.383 0.197
O 0.699 0.276 0.987
O 0.959 0.086 0.772
O 0.439 0.664 0.621
O 0.681 0.054 0.270
O 0.165 0.994 0.522
O 0.776 0.634 0.547
O 0.974 0.649 0.300
O 0.117 0.994 0.338
O 0.657 0.203 0.399
O 0.926 0.380 0.518
O 0.171 0.584 0.442
O 0.251 0.560 0.695
O 0.765 0.095 0.650
O 0.371 0.640 0.812
O 0.212 0.406 0.333
O 0.368 0.991 0.388
O 0.682 0.285 0.755
O 0.987 0.442 0.676
O 0.559 0.331 0.215
O 0.376 0.281 0.911
O 0.580 0.630 0.014
O 0.987 0.412 0.918
O 0.664 0.789 0.726
O 0.316 0.186 0.149
O 0.214 0.520 0.047
Cs has 10 or 11 O at 3.07–3.58 Å; K has 8 O at 2.76–3.26 Å (uncounted ones from 3.34); Zn has 4 or 5 O at 1.91–2.20 Å; H has 1 O at 0.97–1.00 Å; Au has 2 O at 1.99–2.06 Å; N has 3 O at 1.21–1.30 Å.
By those neighbours, the Cs polyhedra share corners and edges with one another and form sheets; no two K share an anion; the Zn polyhedra share corners and edges with one another and form sheets; the H polyhedra share corners with one another and form isolated groups; the Au polyhedra share corners with one another and form isolated groups; no two N share an anion. All the bonds between cations and anions together form a three-dimensional network.

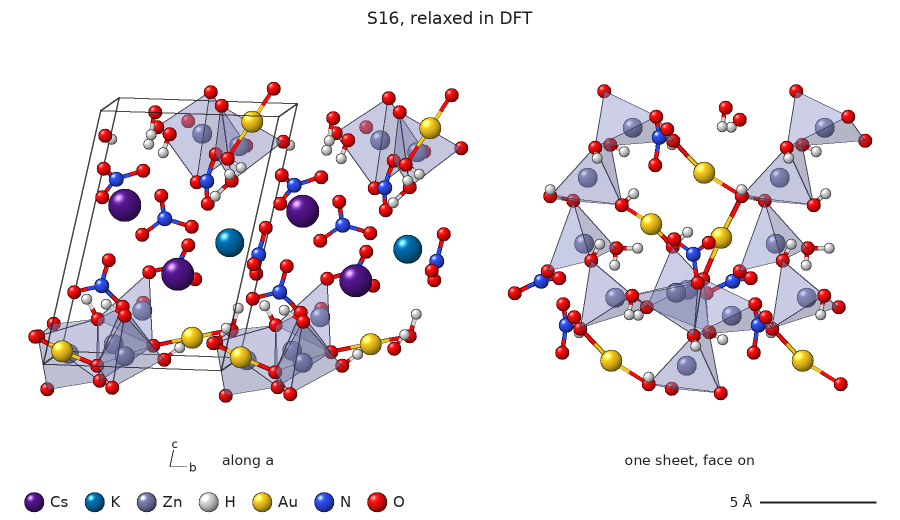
S16, relaxed in DFT, seen along a (left) and as one sheet, face on (right), with its conventional cell outlined. Polyhedra are drawn round Zn, and the bonds of Cs and K are left out.

Volume 12.39 Å³/atom. Energy +2.0 meV/atom above DFT's lowest, where the learned potential had +2.3 above its own lowest of these.
On the final k-mesh, 3×3×2, the largest force is 0.030 eV/Å.
The gap is 2.78 eV, and direct to within 0.005 eV.
The valence top lies at k = (0.000, 0.333, 0.500) in the calculated cell's axes, and is 57% Au d, 28% O p, 10% Au s and 3% Zn d. Its inverse masses along x, y and z are 0.55, 0.03 and 0.02 per electron mass.
The conduction bottom lies at k = (0.000, 0.333, 0.000) in the calculated cell's axes, and is 48% O p, 42% N p and 3% O d. Its inverse masses along x, y and z are 0.12, 0.08 and 0.00 per electron mass.
The relaxation and the bands in r²SCAN+rVV10 took 13563 s on 16 CPU cores (AMD EPYC).
In our DFT code, on that code's own k-mesh, r²SCAN without rVV10 gives a gap of 2.76 eV and the hybrid with 36.5% exact exchange 5.85 eV. That share is 1/ε∞, with ε∞ = 2.74 from r²SCAN's linear response for F1-1, since this one's own ε∞ wasn't calculated. Adding the shift gives 5.87 eV.
The density of states per eV and atom, smeared by 0.1 eV, against the energy in eV from the valence top. An orbital's share counts only what lies in the atoms' spheres. Energies with no states are left out. Columns: total, N p, O s, O p, Zn d, Cs p, Au d.
-8.0: 0.48 0.09 0.06 0.23 0.01 0.01 0.00
-7.8: 0.31 0.04 0.03 0.15 0.01 0.01 0.01
-7.6: 0.21 0.01 0.01 0.10 0.02 0.00 0.01
-7.4: 0.24 0.01 0.01 0.11 0.03 0.01 0.01
-7.2: 0.37 0.01 0.01 0.16 0.04 0.04 0.01
-7.0: 0.52 0.01 0.01 0.14 0.06 0.19 0.01
-6.8: 0.62 0.01 0.01 0.13 0.07 0.28 0.01
-6.6: 0.56 0.01 0.01 0.13 0.07 0.23 0.01
-6.4: 0.32 0.00 0.00 0.11 0.07 0.04 0.02
-6.2: 0.40 0.00 0.00 0.12 0.18 0.00 0.02
-6.0: 0.42 0.00 0.00 0.12 0.21 0.00 0.02
-5.8: 0.39 0.00 0.00 0.10 0.21 0.00 0.02
-5.6: 0.49 0.00 0.00 0.10 0.31 0.00 0.01
-5.4: 0.65 0.00 0.00 0.12 0.43 0.00 0.01
-5.2: 0.60 0.00 0.00 0.09 0.44 0.00 0.01
-5.0: 0.62 0.00 0.00 0.08 0.47 0.00 0.01
-4.8: 0.75 0.00 0.00 0.10 0.55 0.00 0.01
-4.6: 0.62 0.00 0.01 0.10 0.42 0.00 0.01
-4.4: 0.28 0.00 0.00 0.06 0.16 0.00 0.01
-4.2: 0.31 0.00 0.00 0.10 0.13 0.00 0.02
-4.0: 0.28 0.00 0.00 0.10 0.10 0.00 0.02
-3.8: 0.28 0.00 0.00 0.10 0.08 0.00 0.02
-3.6: 0.32 0.00 0.00 0.13 0.07 0.00 0.03
-3.4: 0.45 0.00 0.00 0.21 0.08 0.00 0.04
-3.2: 0.68 0.00 0.00 0.37 0.09 0.00 0.05
-3.0: 0.90 0.00 0.00 0.53 0.08 0.01 0.06
-2.8: 1.00 0.00 0.00 0.60 0.06 0.01 0.09
-2.6: 0.95 0.00 0.00 0.58 0.05 0.01 0.09
-2.4: 0.87 0.00 0.00 0.51 0.05 0.00 0.11
-2.2: 0.76 0.00 0.00 0.41 0.05 0.00 0.14
-2.0: 0.56 0.00 0.00 0.22 0.04 0.00 0.20
-1.8: 0.49 0.00 0.00 0.17 0.04 0.00 0.19
-1.6: 0.62 0.00 0.00 0.24 0.05 0.00 0.22
-1.4: 0.63 0.00 0.00 0.26 0.05 0.00 0.21
-1.2: 0.45 0.00 0.00 0.25 0.04 0.00 0.08
-1.0: 0.39 0.00 0.00 0.23 0.02 0.00 0.06
-0.8: 0.45 0.00 0.00 0.26 0.02 0.00 0.09
-0.6: 0.27 0.00 0.00 0.11 0.02 0.00 0.09
-0.4: 0.13 0.00 0.00 0.03 0.01 0.00 0.05
-0.2: 0.10 0.00 0.00 0.03 0.00 0.00 0.05
0.0: 0.12 0.00 0.00 0.03 0.00 0.00 0.05
0.2: 0.01 0.00 0.00 0.00 0.00 0.00 0.00
2.6: 0.02 0.01 0.00 0.01 0.00 0.00 0.00
2.8: 0.17 0.05 0.00 0.06 0.00 0.00 0.00
3.0: 0.23 0.07 0.00 0.08 0.00 0.00 0.01
3.2: 0.33 0.10 0.00 0.12 0.00 0.00 0.01
3.4: 0.24 0.07 0.00 0.09 0.00 0.00 0.01
3.6: 0.15 0.04 0.00 0.05 0.00 0.00 0.01
3.8: 0.04 0.00 0.00 0.01 0.00 0.00 0.01
4.0: 0.10 0.00 0.01 0.02 0.00 0.00 0.01
4.2: 0.09 0.00 0.01 0.02 0.00 0.00 0.01
4.4: 0.07 0.00 0.00 0.01 0.00 0.00 0.01
4.6: 0.10 0.00 0.01 0.02 0.00 0.00 0.01
4.8: 0.09 0.00 0.00 0.01 0.00 0.00 0.01
5.0: 0.08 0.00 0.00 0.01 0.00 0.00 0.00
5.2: 0.10 0.00 0.01 0.01 0.00 0.00 0.00
5.4: 0.07 0.00 0.00 0.01 0.00 0.00 0.00
5.6: 0.15 0.00 0.01 0.02 0.00 0.00 0.01
5.8: 0.13 0.00 0.01 0.02 0.00 0.00 0.00
6.0: 0.12 0.00 0.01 0.02 0.00 0.00 0.00
6.2: 0.16 0.00 0.01 0.02 0.00 0.00 0.00
6.4: 0.15 0.00 0.01 0.02 0.00 0.00 0.00
6.6: 0.21 0.00 0.01 0.03 0.00 0.00 0.00
6.8: 0.23 0.00 0.01 0.03 0.00 0.00 0.00
7.0: 0.26 0.00 0.01 0.03 0.00 0.00 0.00
7.2: 0.25 0.00 0.01 0.03 0.00 0.00 0.00
7.4: 0.31 0.00 0.01 0.04 0.00 0.00 0.00
7.6: 0.36 0.00 0.01 0.04 0.00 0.00 0.00
7.8: 0.34 0.00 0.01 0.04 0.00 0.00 0.00
8.0: 0.36 0.00 0.01 0.05 0.00 0.00 0.00
8.2: 0.38 0.00 0.01 0.05 0.00 0.00 0.00
8.4: 0.37 0.00 0.01 0.05 0.00 0.00 0.00
8.6: 0.30 0.00 0.01 0.04 0.00 0.00 0.00
8.8: 0.35 0.00 0.01 0.05 0.00 0.00 0.00
9.0: 0.36 0.00 0.01 0.05 0.00 0.00 0.00
9.2: 0.32 0.00 0.01 0.05 0.00 0.00 0.00
9.4: 0.37 0.00 0.01 0.06 0.00 0.00 0.00
9.6: 0.34 0.00 0.01 0.05 0.00 0.00 0.00
9.8: 0.35 0.01 0.01 0.05 0.00 0.00 0.00
10.0: 0.36 0.01 0.01 0.05 0.00 0.00 0.00
10.2: 0.38 0.01 0.01 0.05 0.00 0.00 0.00
10.4: 0.37 0.01 0.01 0.05 0.00 0.00 0.00
10.6: 0.40 0.01 0.01 0.05 0.00 0.00 0.00
10.8: 0.40 0.01 0.01 0.05 0.00 0.00 0.00
11.0: 0.38 0.01 0.01 0.05 0.00 0.00 0.00
11.2: 0.30 0.01 0.01 0.04 0.00 0.00 0.00

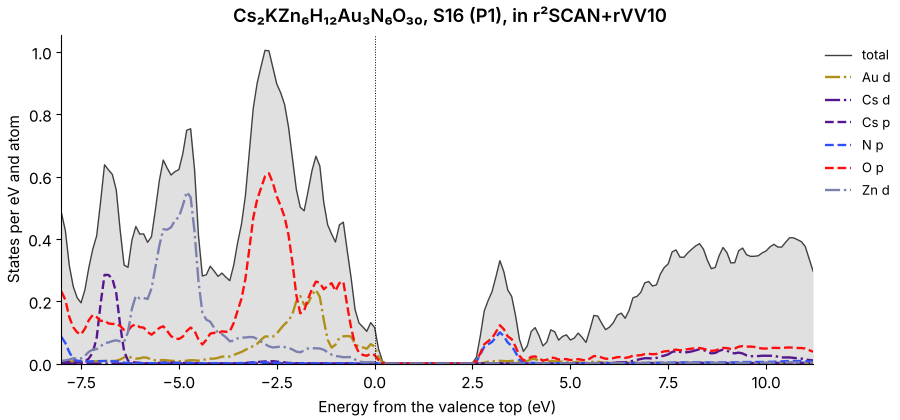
Density of states of S16, smeared by 0.1 eV. The gap on the k-mesh is 2.78 eV. The valence top has most weight on Au d, and the conduction bottom on O p. No bands along a path were calculated for this cell of 60 atoms.

S184, an ordered state of polymorph S159, has 60 atoms in the cell that was calculated.
Relaxed:
P1; a 8.620, b 8.742, c 11.818, α 94.5, β 91.8, γ 117.1
Cs 0.376 0.591 0.651
Cs 0.572 0.177 0.408
K 0.019 0.914 0.505
Zn 0.886 0.425 0.807
Zn 0.805 0.265 0.043
Zn 0.478 0.229 0.925
Zn 0.223 0.480 0.974
Zn 0.775 0.646 0.026
Zn 0.560 0.854 0.115
H 0.019 0.796 0.196
H 0.714 0.856 0.919
H 0.316 0.946 0.834
H 0.790 0.123 0.206
H 0.301 0.281 0.078
H 0.072 0.294 0.796
H 0.323 0.875 0.237
H 0.042 0.542 0.114
H 0.606 0.388 0.127
H 0.412 0.772 0.931
H 0.824 0.671 0.818
H 0.696 0.115 0.840
Au 0.288 0.616 0.324
Au 0.022 0.075 0.984
Au 0.180 0.851 0.018
N 0.020 0.312 0.399
N 0.899 0.532 0.597
N 0.680 0.662 0.271
N 0.185 0.104 0.248
N 0.799 0.929 0.717
N 0.358 0.175 0.682
O 0.781 0.874 0.991
O 0.995 0.721 0.125
O 0.695 0.101 0.150
O 0.367 0.971 0.912
O 0.105 0.415 0.819
O 0.274 0.278 0.996
O 0.048 0.109 0.225
O 0.724 0.785 0.344
O 0.336 0.025 0.687
O 0.918 0.070 0.697
O 0.191 0.410 0.415
O 0.036 0.637 0.654
O 0.797 0.790 0.680
O 0.329 0.223 0.592
O 0.956 0.193 0.460
O 0.860 0.554 0.501
O 0.675 0.523 0.287
O 0.183 0.983 0.304
O 0.633 0.679 0.167
O 0.794 0.395 0.641
O 0.675 0.922 0.776
O 0.328 0.210 0.216
O 0.937 0.344 0.327
O 0.409 0.284 0.771
O 0.646 0.390 0.051
O 0.433 0.696 0.978
O 0.041 0.439 0.075
O 0.403 0.826 0.242
O 0.713 0.225 0.880
O 0.813 0.588 0.870
Cs has 7 or 10 O at 3.02–3.37 Å; K has 9 O at 2.77–3.15 Å; Zn has 4 or 5 O at 1.91–2.17 Å; H has 1 O at 0.97–0.99 Å; Au has 2 O at 1.99–2.08 Å; N has 3 O at 1.22–1.32 Å.
By those neighbours, the Cs polyhedra share corners with one another and form isolated groups; no two K share an anion; the Zn polyhedra share corners and edges with one another and form sheets; no two H share an anion; no two Au share an anion; no two N share an anion. All the bonds between cations and anions together form a three-dimensional network.
Volume 13.13 Å³/atom. Energy +11.6 meV/atom above DFT's lowest, where the learned potential had +9.3 above its own lowest of these.
On the final k-mesh, 3×3×2, the largest force is 0.026 eV/Å.
The gap is 2.65 eV, and the smallest direct one 2.69 eV.
The valence top lies at k = (0.333, 0.000, 0.000) in the calculated cell's axes, and is 59% Au d, 24% O p and 12% Au s. Its inverse masses along x, y and z are 0.35, 0.23 and 0.00 per electron mass.
The conduction bottom lies at k = (0.000, 0.000, 0.000) in the calculated cell's axes, and is 37% O p, 32% N p, 9% Au d, 8% O s and 7% Zn s. Its inverse masses along x, y and z are 0.51, 0.60 and 0.18 per electron mass.
The relaxation and the bands in r²SCAN+rVV10 took 17371 s on 16 CPU cores (AMD EPYC).
In our DFT code, on that code's own k-mesh, r²SCAN without rVV10 gives a gap of 2.61 eV and the hybrid with 36.5% exact exchange 5.57 eV. That share is 1/ε∞, with ε∞ = 2.74 from r²SCAN's linear response for F1-1, since this one's own ε∞ wasn't calculated. Adding the shift gives 5.61 eV.

S218, an ordered state, has 60 atoms in the cell that was calculated.
Relaxed:
P1; a 7.568, b 9.558, c 11.741, α 90.3, β 95.9, γ 108.9
Cs 0.291 0.694 0.676
Cs 0.529 0.190 0.361
K 0.919 0.013 0.518
Zn 0.618 0.342 0.720
Zn 0.795 0.593 0.884
Zn 0.596 0.766 0.034
Zn 0.518 0.212 0.982
Zn 0.149 0.715 0.122
Zn 0.370 0.449 0.116
H 0.308 0.189 0.127
H 0.264 0.020 0.860
H 0.250 0.551 0.942
H 0.919 0.489 0.047
H 0.836 0.968 0.169
H 0.678 0.787 0.833
H 0.116 0.474 0.235
H 0.716 0.590 0.130
H 0.759 0.082 0.022
H 0.331 0.858 0.979
H 0.447 0.408 0.878
H 0.877 0.567 0.690
Au 0.427 0.628 0.343
Au 0.060 0.989 0.019
Au 0.000 0.304 0.961
N 0.746 0.636 0.501
N 0.284 0.329 0.578
N 0.125 0.844 0.321
N 0.984 0.222 0.274
N 0.974 0.897 0.758
N 0.574 0.068 0.644
O 0.301 0.030 0.943
O 0.426 0.266 0.120
O 0.912 0.589 0.041
O 0.259 0.452 0.951
O 0.621 0.704 0.880
O 0.813 0.943 0.087
O 0.149 0.233 0.260
O 0.977 0.740 0.300
O 0.680 0.201 0.623
O 0.814 0.906 0.739
O 0.640 0.717 0.469
O 0.292 0.204 0.558
O 0.111 0.992 0.721
O 0.552 0.969 0.571
O 0.887 0.700 0.568
O 0.151 0.368 0.540
O 0.168 0.921 0.411
O 0.871 0.098 0.298
O 0.242 0.875 0.244
O 0.423 0.423 0.641
O 0.004 0.793 0.814
O 0.929 0.332 0.265
O 0.702 0.508 0.467
O 0.502 0.050 0.734
O 0.743 0.163 0.975
O 0.339 0.769 0.016
O 0.601 0.612 0.138
O 0.226 0.550 0.207
O 0.856 0.500 0.752
O 0.556 0.374 0.877
Cs has 9 or 10 O at 3.01–3.59 Å; K has 9 O at 2.71–3.24 Å (uncounted ones from 3.27); Zn has 4 or 5 O at 1.91–2.28 Å; H has 1 O at 0.97–1.00 Å; Au has 2 O at 2.00–2.04 Å; N has 3 O at 1.22–1.31 Å.
By those neighbours, the Cs polyhedra share corners with one another and form isolated groups; no two K share an anion; the Zn polyhedra share corners and edges with one another and form chains; no two H share an anion; no two Au share an anion; no two N share an anion. All the bonds between cations and anions together form a three-dimensional network.
Volume 13.31 Å³/atom. Energy +13.9 meV/atom above DFT's lowest, where the learned potential had +9.9 above its own lowest of these.
On the final k-mesh, 3×3×2, the largest force is 0.028 eV/Å.
The gap is 3.19 eV, and direct to within 0.005 eV.
The valence top lies at k = (0.000, 0.000, 0.000) in the calculated cell's axes, and is 51% Au d, 26% O p, 16% Au s and 4% Zn d. Its inverse masses along x, y and z are 0.07, 0.40 and 0.02 per electron mass.
The conduction bottom lies at k = (0.000, 0.000, 0.500) in the calculated cell's axes, and is 28% O p, 21% N p, 20% Au d, 13% O s and 10% Zn s. Its inverse masses along x, y and z are 1.17, 0.92 and 0.06 per electron mass.
The relaxation and the bands in r²SCAN+rVV10 took 26443 s on 16 CPU cores (AMD EPYC).
In our DFT code, on that code's own k-mesh, r²SCAN without rVV10 gives a gap of 3.21 eV and the hybrid with 36.5% exact exchange 6.11 eV. That share is 1/ε∞, with ε∞ = 2.74 from r²SCAN's linear response for F1-1, since this one's own ε∞ wasn't calculated. Adding the shift gives 6.09 eV.

S22, an ordered state, has 60 atoms in the cell that was calculated.
Its relaxation, from the learned potential's structure, with the volume in Å³/atom, the pressure in GPa, the largest force in eV/Å and the energy in meV/atom above the last step's:
12.697 +0.29 0.340 +1.34
12.444 +0.74 0.339 +0.99
12.402 -0.10 0.199 +0.48
12.459 -0.58 0.239 +0.60
12.448 -0.03 0.097 +0.19
12.439 -0.07 0.097 +0.16
12.416 -0.11 0.097 +0.05
12.400 -0.07 0.163 +0.09
12.413 -0.05 0.054 +0.02
12.416 -0.12 0.059 +0.03
12.403 -0.05 0.033 0.00
Relaxed:
P1; a 8.383, b 8.617, c 11.830, α 95.7, β 97.5, γ 116.8
Cs 0.909 0.864 0.470
Cs 0.169 0.556 0.433
K 0.590 0.257 0.648
Zn 0.329 0.477 0.806
Zn 0.141 0.400 0.043
Zn 0.270 0.788 0.936
Zn 0.469 0.276 0.977
Zn 0.520 0.696 0.097
Zn 0.800 0.280 0.169
H 0.725 0.448 0.333
H 0.854 0.829 0.183
H 0.808 0.996 0.756
H 0.966 0.662 0.806
H 0.075 0.237 0.203
H 0.295 0.042 0.083
H 0.286 0.188 0.787
H 0.774 0.557 0.226
H 0.414 0.400 0.162
H 0.247 0.728 0.155
H 0.571 0.792 0.895
H 0.042 0.452 0.860
Au 0.038 0.003 0.920
Au 0.872 0.669 0.005
Au 0.749 0.142 0.924
N 0.476 0.390 0.412
N 0.532 0.639 0.649
N 0.660 0.993 0.278
N 0.183 0.984 0.256
N 0.958 0.233 0.639
N 0.230 0.858 0.686
O 0.791 0.958 0.831
O 0.761 0.711 0.142
O 0.051 0.331 0.180
O 0.001 0.630 0.879
O 0.400 0.293 0.819
O 0.287 0.027 0.999
O 0.331 0.083 0.230
O 0.750 0.122 0.356
O 0.068 0.743 0.671
O 0.104 0.223 0.646
O 0.631 0.397 0.441
O 0.630 0.591 0.707
O 0.810 0.095 0.637
O 0.295 0.927 0.605
O 0.356 0.313 0.467
O 0.572 0.713 0.566
O 0.580 0.838 0.294
O 0.058 0.029 0.251
O 0.650 0.017 0.171
O 0.377 0.609 0.676
O 0.957 0.375 0.633
O 0.155 0.840 0.285
O 0.449 0.463 0.331
O 0.332 0.908 0.786
O 0.271 0.679 0.086
O 0.709 0.317 0.023
O 0.397 0.420 0.083
O 0.800 0.478 0.271
O 0.118 0.395 0.879
O 0.469 0.713 0.926
Cs has 10 O at 2.96–3.55 Å (uncounted ones from 3.57); K has 7 O at 2.74–2.93 Å; Zn has 4 or 5 O at 1.88–2.14 Å; H has 1 O at 0.97–1.01 Å; Au has 2 O at 1.99–2.08 Å; N has 3 O at 1.23–1.30 Å.
By those neighbours, the Cs polyhedra share corners and faces with one another and form chains; no two K share an anion; the Zn polyhedra share corners and edges with one another and form sheets; the H polyhedra share corners with one another and form isolated groups; the Au polyhedra share corners with one another and form isolated groups; no two N share an anion. All the bonds between cations and anions together form a three-dimensional network.

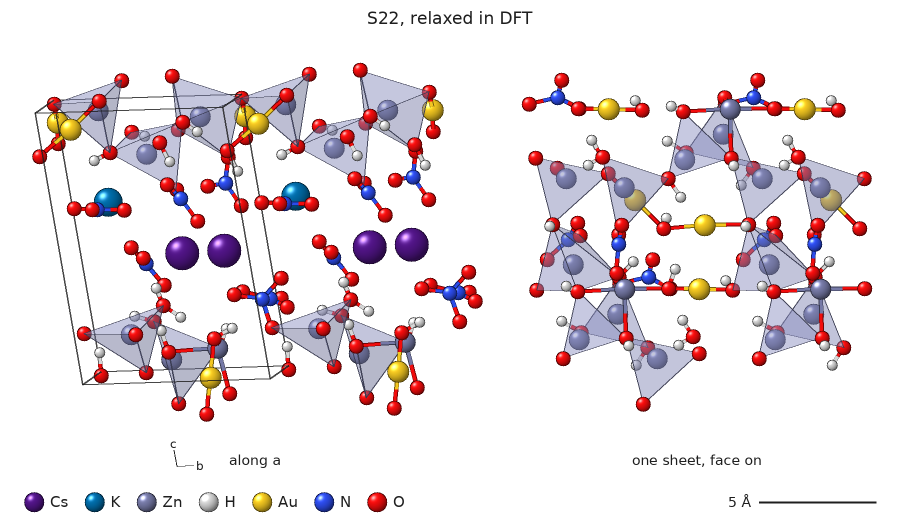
S22, relaxed in DFT, seen along a (left) and as one sheet, face on (right), with its conventional cell outlined. Polyhedra are drawn round Zn where four to nine neighbours enclose it, and the bonds of Cs and K are left out.

Volume 12.40 Å³/atom. Energy +1.7 meV/atom above DFT's lowest, where the learned potential had +2.8 above its own lowest of these.
On the final k-mesh, 3×3×2, the largest force is 0.030 eV/Å.
The gap is 2.18 eV, and the smallest direct one 2.20 eV.
The valence top lies at k = (0.000, 0.333, 0.500) in the calculated cell's axes, and is 58% Au d, 29% O p and 7% Au s. Its inverse masses along x, y and z are 0.15, 0.34 and 0.02 per electron mass.
The conduction bottom lies at k = (0.333, 0.000, 0.000) in the calculated cell's axes, and is 49% O p and 42% N p. Its inverse masses along x, y and z are 0.18, 0.03 and 0.06 per electron mass.
The relaxation and the bands in r²SCAN+rVV10 took 5656 s on 16 CPU cores (AMD EPYC).
In our DFT code, on that code's own k-mesh, r²SCAN without rVV10 gives a gap of 2.12 eV and the hybrid with 36.5% exact exchange 5.15 eV. That share is 1/ε∞, with ε∞ = 2.74 from r²SCAN's linear response for F1-1, since this one's own ε∞ wasn't calculated. Adding the shift gives 5.22 eV.
The density of states per eV and atom, smeared by 0.1 eV, against the energy in eV from the valence top. An orbital's share counts only what lies in the atoms' spheres. Energies with no states are left out. Columns: total, N p, O p, Zn d, Cs p, Au d.
-8.0: 0.20 0.01 0.10 0.02 0.00 0.01
-7.8: 0.29 0.01 0.13 0.03 0.01 0.01
-7.6: 0.42 0.01 0.15 0.04 0.10 0.01
-7.4: 0.59 0.01 0.16 0.06 0.21 0.01
-7.2: 0.61 0.01 0.17 0.07 0.21 0.01
-7.0: 0.44 0.01 0.09 0.05 0.20 0.01
-6.8: 0.27 0.00 0.08 0.09 0.03 0.01
-6.6: 0.50 0.00 0.14 0.24 0.00 0.02
-6.4: 0.51 0.00 0.14 0.26 0.00 0.02
-6.2: 0.58 0.00 0.13 0.35 0.00 0.01
-6.0: 0.51 0.00 0.11 0.31 0.00 0.01
-5.8: 0.50 0.00 0.08 0.34 0.00 0.01
-5.6: 0.67 0.00 0.07 0.52 0.00 0.01
-5.4: 0.83 0.00 0.08 0.67 0.00 0.01
-5.2: 0.62 0.00 0.08 0.44 0.00 0.01
-5.0: 0.37 0.00 0.08 0.22 0.00 0.01
-4.8: 0.28 0.00 0.08 0.13 0.00 0.01
-4.6: 0.30 0.00 0.10 0.12 0.00 0.02
-4.4: 0.29 0.00 0.11 0.09 0.00 0.02
-4.2: 0.38 0.00 0.16 0.09 0.00 0.03
-4.0: 0.42 0.00 0.21 0.07 0.00 0.03
-3.8: 0.43 0.00 0.22 0.06 0.00 0.03
-3.6: 0.71 0.00 0.41 0.07 0.00 0.05
-3.4: 0.82 0.00 0.49 0.06 0.01 0.05
-3.2: 0.98 0.00 0.61 0.06 0.01 0.07
-3.0: 0.84 0.00 0.51 0.05 0.01 0.08
-2.8: 0.90 0.00 0.56 0.04 0.00 0.09
-2.6: 0.71 0.00 0.39 0.05 0.00 0.12
-2.4: 0.55 0.00 0.20 0.05 0.00 0.19
-2.2: 0.65 0.00 0.23 0.06 0.00 0.26
-2.0: 0.50 0.00 0.17 0.04 0.00 0.21
-1.8: 0.49 0.00 0.20 0.04 0.00 0.16
-1.6: 0.53 0.00 0.29 0.03 0.00 0.11
-1.4: 0.49 0.00 0.28 0.02 0.00 0.10
-1.2: 0.35 0.00 0.19 0.01 0.00 0.09
-1.0: 0.24 0.00 0.08 0.01 0.00 0.09
-0.8: 0.15 0.00 0.04 0.01 0.00 0.06
-0.6: 0.02 0.00 0.01 0.00 0.00 0.01
-0.2: 0.05 0.00 0.01 0.00 0.00 0.02
0.0: 0.11 0.00 0.02 0.00 0.00 0.05
0.2: 0.01 0.00 0.00 0.00 0.00 0.00
2.0: 0.02 0.01 0.01 0.00 0.00 0.00
2.2: 0.15 0.05 0.06 0.00 0.00 0.00
2.4: 0.15 0.05 0.05 0.00 0.00 0.00
2.6: 0.10 0.03 0.03 0.00 0.00 0.00
2.8: 0.35 0.11 0.13 0.00 0.00 0.01
3.0: 0.26 0.08 0.10 0.00 0.00 0.00
3.2: 0.11 0.02 0.04 0.00 0.00 0.01
3.4: 0.05 0.00 0.01 0.00 0.00 0.01
3.6: 0.08 0.00 0.02 0.00 0.00 0.01
3.8: 0.08 0.00 0.02 0.00 0.00 0.01
4.0: 0.03 0.00 0.01 0.00 0.00 0.00
4.2: 0.14 0.00 0.02 0.00 0.00 0.01
4.4: 0.13 0.00 0.02 0.00 0.00 0.01
4.6: 0.09 0.00 0.01 0.00 0.00 0.00
4.8: 0.08 0.00 0.01 0.00 0.00 0.00
5.0: 0.08 0.00 0.01 0.00 0.00 0.00
5.2: 0.15 0.00 0.02 0.00 0.00 0.01
5.4: 0.13 0.00 0.02 0.00 0.00 0.00
5.6: 0.17 0.00 0.03 0.00 0.00 0.01
5.8: 0.16 0.00 0.02 0.00 0.00 0.00
6.0: 0.18 0.00 0.02 0.00 0.00 0.00
6.2: 0.20 0.00 0.03 0.00 0.00 0.00
6.4: 0.27 0.00 0.04 0.00 0.00 0.00
6.6: 0.27 0.00 0.03 0.00 0.00 0.00
6.8: 0.24 0.00 0.03 0.00 0.00 0.00
7.0: 0.31 0.00 0.03 0.00 0.00 0.00
7.2: 0.32 0.00 0.04 0.00 0.00 0.00
7.4: 0.28 0.00 0.03 0.00 0.00 0.00
7.6: 0.33 0.00 0.04 0.00 0.00 0.00
7.8: 0.33 0.00 0.04 0.00 0.00 0.00
8.0: 0.31 0.00 0.04 0.00 0.00 0.00
8.2: 0.29 0.00 0.04 0.00 0.00 0.00
8.4: 0.35 0.00 0.05 0.00 0.00 0.00
8.6: 0.38 0.00 0.05 0.00 0.00 0.00
8.8: 0.40 0.00 0.06 0.00 0.00 0.00
9.0: 0.35 0.00 0.05 0.00 0.00 0.00
9.2: 0.40 0.00 0.06 0.00 0.00 0.00
9.4: 0.39 0.00 0.06 0.00 0.00 0.00
9.6: 0.36 0.00 0.06 0.00 0.00 0.00
9.8: 0.35 0.00 0.05 0.00 0.00 0.00
10.0: 0.38 0.01 0.05 0.00 0.00 0.00
10.2: 0.34 0.00 0.04 0.00 0.00 0.00
10.4: 0.35 0.01 0.05 0.00 0.00 0.00
10.6: 0.39 0.01 0.05 0.00 0.00 0.00
10.8: 0.31 0.01 0.04 0.00 0.00 0.00

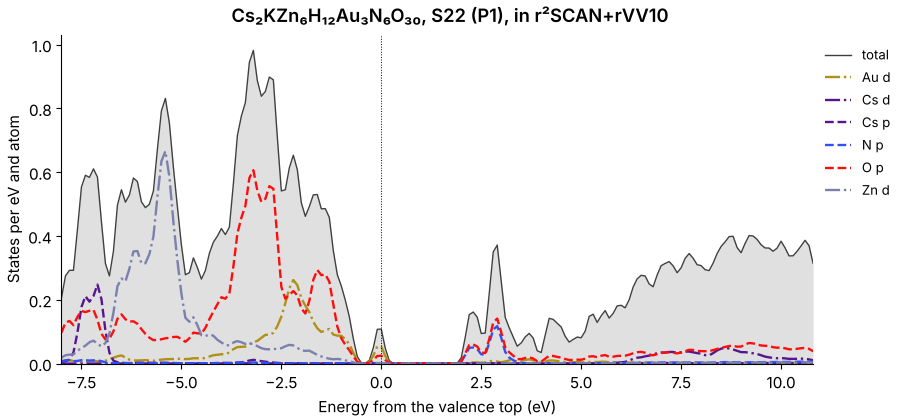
Density of states of S22, smeared by 0.1 eV. The gap on the k-mesh is 2.18 eV. The valence top has most weight on Au d, and the conduction bottom on O p. No bands along a path were calculated for this cell of 60 atoms.

S23, an ordered state, has 60 atoms in the cell that was calculated.
Its relaxation, from the learned potential's structure, with the volume in Å³/atom, the pressure in GPa, the largest force in eV/Å and the energy in meV/atom above the last step's:
12.844 +0.23 0.360 +1.61
12.589 +0.71 0.364 +1.30
12.578 -0.11 0.398 +0.61
12.623 -0.49 0.191 +0.47
12.609 -0.21 0.172 +0.32
12.543 +0.17 0.200 +0.36
12.580 -0.16 0.192 +0.18
12.543 -0.12 0.167 +0.21
12.566 -0.07 0.133 +0.07
12.565 -0.09 0.091 +0.11
12.575 -0.14 0.044 +0.02
12.565 -0.18 0.144 +0.03
12.559 -0.11 0.016 0.00
Relaxed:
P1; a 7.916, b 8.320, c 12.934, α 97.3, β 94.2, γ 115.7
Cs 0.819 0.420 0.326
Cs 0.434 0.854 0.583
K 0.072 0.101 0.493
Zn 0.475 0.629 0.192
Zn 0.577 0.819 0.965
Zn 0.217 0.721 0.065
Zn 0.742 0.525 0.034
Zn 0.270 0.436 0.925
Zn 0.740 0.192 0.862
H 0.154 0.098 0.874
H 0.025 0.237 0.212
H 0.430 0.121 0.207
H 0.784 0.915 0.832
H 0.995 0.759 0.937
H 0.802 0.745 0.191
H 0.434 0.193 0.810
H 0.595 0.546 0.862
H 0.225 0.691 0.851
H 0.856 0.295 0.054
H 0.149 0.387 0.103
H 0.540 0.967 0.135
Au 0.607 0.417 0.703
Au 0.982 0.987 0.075
Au 0.398 0.170 0.030
N 0.763 0.653 0.558
N 0.335 0.383 0.362
N 0.019 0.283 0.717
N 0.074 0.844 0.743
N 0.672 0.941 0.353
N 0.172 0.851 0.295
O 0.977 0.217 0.137
O 0.278 0.203 0.894
O 0.681 0.940 0.853
O 0.527 0.151 0.162
O 0.711 0.618 0.170
O 0.991 0.750 0.012
O 0.991 0.858 0.822
O 0.874 0.184 0.655
O 0.227 0.008 0.278
O 0.807 0.951 0.307
O 0.855 0.567 0.552
O 0.425 0.423 0.284
O 0.691 0.062 0.426
O 0.139 0.815 0.384
O 0.764 0.760 0.501
O 0.415 0.365 0.443
O 0.177 0.358 0.692
O 0.091 0.944 0.677
O 0.003 0.312 0.817
O 0.166 0.358 0.355
O 0.509 0.804 0.327
O 0.139 0.732 0.735
O 0.653 0.633 0.633
O 0.145 0.721 0.221
O 0.287 0.679 0.916
O 0.831 0.351 0.996
O 0.571 0.570 0.935
O 0.538 0.198 0.771
O 0.504 0.837 0.104
O 0.251 0.493 0.080
Cs has 9 O at 2.91–3.41 Å; K has 10 O at 2.83–3.26 Å; Zn has 4 or 5 O at 1.90–2.19 Å; H has 1 O at 0.97–1.01 Å; Au has 2 O at 1.99–2.06 Å; N has 3 O at 1.22–1.32 Å.
By those neighbours, the Cs polyhedra share corners with one another and form chains; no two K share an anion; the Zn polyhedra share corners and edges with one another and form sheets; no two H share an anion; no two Au share an anion; no two N share an anion. All the bonds between cations and anions together form a three-dimensional network.

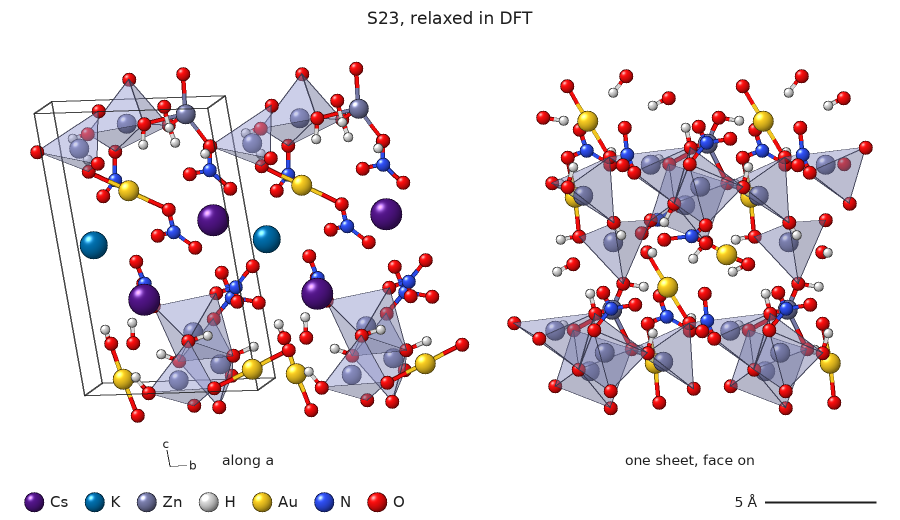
S23, relaxed in DFT, seen along a (left) and as one sheet, face on (right), with its conventional cell outlined. Polyhedra are drawn round Zn where four to nine neighbours enclose it, and the bonds of Cs and K are left out.

Volume 12.56 Å³/atom. Energy +1.1 meV/atom above DFT's lowest, where the learned potential had +2.9 above its own lowest of these.
On the final k-mesh, 4×3×2, the largest force is 0.016 eV/Å.
The gap is 3.04 eV, and the smallest direct one 3.04 eV.
The valence top lies at k = (0.000, 0.333, 0.000) in the calculated cell's axes, and is 55% Au d, 29% O p and 12% Au s. Its inverse masses along x, y and z are 0.07, 0.01 and 0.00 per electron mass.
The conduction bottom lies at k = (0.000, 0.000, 0.500) in the calculated cell's axes, and is 44% O p, 37% N p, 5% Au d, 4% Zn s and 4% O s. Its inverse masses along x, y and z are 0.23, 0.14 and 0.08 per electron mass.
The relaxation and the bands in r²SCAN+rVV10 took 6618 s on 16 CPU cores (AMD EPYC).
In our DFT code, on that code's own k-mesh, r²SCAN without rVV10 gives a gap of 3.03 eV and the hybrid with 36.5% exact exchange 6.00 eV. That share is 1/ε∞, with ε∞ = 2.74 from r²SCAN's linear response for F1-1, since this one's own ε∞ wasn't calculated. Adding the shift gives 6.01 eV.
The density of states per eV and atom, smeared by 0.1 eV, against the energy in eV from the valence top. An orbital's share counts only what lies in the atoms' spheres. Energies with no states are left out. Columns: total, N p, O s, O p, K d, Zn d, Cs p, Au d.
-8.0: 0.46 0.08 0.05 0.21 0.00 0.01 0.01 0.00
-7.8: 0.30 0.07 0.04 0.14 0.00 0.00 0.00 0.00
-7.6: 0.19 0.01 0.01 0.09 0.00 0.01 0.00 0.00
-7.4: 0.31 0.00 0.01 0.15 0.00 0.04 0.00 0.01
-7.2: 0.25 0.00 0.01 0.12 0.00 0.04 0.01 0.00
-7.0: 0.30 0.00 0.01 0.12 0.00 0.05 0.03 0.01
-6.8: 0.46 0.01 0.01 0.13 0.00 0.06 0.14 0.01
-6.6: 0.54 0.01 0.01 0.13 0.00 0.06 0.21 0.01
-6.4: 0.23 0.00 0.00 0.06 0.00 0.03 0.07 0.01
-6.2: 0.41 0.00 0.00 0.09 0.00 0.08 0.15 0.01
-6.0: 0.64 0.00 0.01 0.16 0.00 0.20 0.14 0.02
-5.8: 0.60 0.00 0.00 0.16 0.00 0.30 0.03 0.02
-5.6: 0.60 0.00 0.00 0.15 0.00 0.34 0.01 0.01
-5.4: 0.51 0.00 0.00 0.10 0.00 0.33 0.00 0.01
-5.2: 0.48 0.00 0.00 0.09 0.00 0.31 0.00 0.01
-5.0: 0.52 0.00 0.00 0.06 0.00 0.40 0.00 0.01
-4.8: 0.89 0.00 0.00 0.07 0.00 0.74 0.00 0.01
-4.6: 0.64 0.00 0.01 0.08 0.00 0.48 0.00 0.02
-4.4: 0.38 0.00 0.01 0.07 0.00 0.23 0.00 0.02
-4.2: 0.36 0.00 0.01 0.09 0.00 0.19 0.00 0.02
-4.0: 0.28 0.00 0.01 0.09 0.00 0.12 0.00 0.01
-3.8: 0.33 0.00 0.01 0.12 0.00 0.08 0.00 0.04
-3.6: 0.39 0.00 0.01 0.16 0.00 0.08 0.00 0.04
-3.4: 0.35 0.00 0.00 0.17 0.00 0.06 0.00 0.03
-3.2: 0.48 0.00 0.00 0.25 0.00 0.06 0.00 0.04
-3.0: 0.68 0.00 0.00 0.39 0.00 0.05 0.00 0.05
-2.8: 0.93 0.00 0.00 0.56 0.00 0.06 0.01 0.06
-2.6: 0.96 0.00 0.00 0.59 0.00 0.05 0.01 0.07
-2.4: 0.92 0.00 0.00 0.57 0.00 0.05 0.01 0.08
-2.2: 0.73 0.00 0.00 0.44 0.00 0.04 0.00 0.08
-2.0: 0.71 0.00 0.00 0.33 0.00 0.05 0.00 0.19
-1.8: 0.78 0.00 0.00 0.25 0.00 0.06 0.00 0.34
-1.6: 0.58 0.00 0.00 0.21 0.00 0.05 0.00 0.21
-1.4: 0.61 0.00 0.00 0.27 0.00 0.05 0.00 0.17
-1.2: 0.54 0.00 0.00 0.27 0.00 0.05 0.00 0.11
-1.0: 0.49 0.00 0.00 0.29 0.00 0.03 0.00 0.07
-0.8: 0.42 0.00 0.00 0.22 0.00 0.02 0.00 0.10
-0.6: 0.37 0.00 0.00 0.21 0.00 0.01 0.00 0.07
-0.4: 0.22 0.00 0.00 0.10 0.00 0.01 0.00 0.08
-0.2: 0.12 0.00 0.00 0.05 0.00 0.00 0.00 0.04
0.0: 0.13 0.00 0.00 0.03 0.00 0.00 0.00 0.06
0.2: 0.02 0.00 0.00 0.00 0.00 0.00 0.00 0.01
2.8: 0.01 0.00 0.00 0.00 0.00 0.00 0.00 0.00
3.0: 0.20 0.06 0.00 0.07 0.00 0.00 0.00 0.00
3.2: 0.26 0.08 0.00 0.09 0.00 0.00 0.00 0.00
3.4: 0.40 0.13 0.00 0.15 0.00 0.00 0.00 0.01
3.6: 0.21 0.06 0.01 0.08 0.00 0.00 0.00 0.01
3.8: 0.06 0.00 0.00 0.01 0.00 0.00 0.00 0.01
4.0: 0.03 0.00 0.00 0.01 0.00 0.00 0.00 0.00
4.2: 0.06 0.00 0.00 0.01 0.00 0.00 0.00 0.01
4.4: 0.13 0.00 0.01 0.03 0.00 0.00 0.00 0.02
4.6: 0.09 0.00 0.01 0.02 0.00 0.00 0.00 0.01
4.8: 0.12 0.00 0.01 0.02 0.00 0.00 0.00 0.01
5.0: 0.11 0.00 0.01 0.02 0.00 0.00 0.00 0.01
5.2: 0.11 0.00 0.01 0.02 0.00 0.00 0.00 0.01
5.4: 0.12 0.00 0.01 0.02 0.00 0.00 0.00 0.01
5.6: 0.17 0.00 0.01 0.02 0.00 0.00 0.00 0.00
5.8: 0.12 0.00 0.01 0.02 0.00 0.00 0.00 0.00
6.0: 0.12 0.00 0.01 0.02 0.00 0.00 0.00 0.00
6.2: 0.12 0.00 0.01 0.02 0.00 0.00 0.00 0.00
6.4: 0.10 0.00 0.01 0.01 0.00 0.00 0.00 0.00
6.6: 0.16 0.00 0.01 0.02 0.00 0.00 0.00 0.00
6.8: 0.24 0.00 0.01 0.03 0.00 0.00 0.00 0.00
7.0: 0.21 0.00 0.01 0.03 0.00 0.00 0.00 0.00
7.2: 0.18 0.00 0.01 0.02 0.00 0.00 0.00 0.00
7.4: 0.24 0.00 0.01 0.03 0.00 0.00 0.00 0.00
7.6: 0.28 0.00 0.01 0.03 0.00 0.00 0.00 0.00
7.8: 0.34 0.00 0.01 0.04 0.00 0.00 0.00 0.00
8.0: 0.33 0.00 0.01 0.04 0.00 0.00 0.00 0.00
8.2: 0.29 0.00 0.01 0.04 0.00 0.00 0.00 0.00
8.4: 0.30 0.00 0.01 0.04 0.00 0.00 0.00 0.00
8.6: 0.34 0.00 0.01 0.05 0.01 0.00 0.00 0.00
8.8: 0.37 0.00 0.01 0.05 0.01 0.00 0.00 0.00
9.0: 0.38 0.01 0.01 0.06 0.01 0.00 0.00 0.00
9.2: 0.35 0.01 0.01 0.05 0.01 0.00 0.00 0.00
9.4: 0.37 0.01 0.01 0.05 0.02 0.00 0.00 0.00
9.6: 0.36 0.01 0.01 0.05 0.02 0.00 0.00 0.00
9.8: 0.37 0.01 0.01 0.05 0.02 0.00 0.00 0.00
10.0: 0.37 0.00 0.01 0.05 0.03 0.00 0.00 0.00
10.2: 0.39 0.01 0.01 0.05 0.04 0.00 0.00 0.00
10.4: 0.42 0.01 0.01 0.05 0.05 0.00 0.00 0.00
10.6: 0.41 0.01 0.01 0.05 0.06 0.00 0.00 0.00
10.8: 0.39 0.01 0.01 0.05 0.05 0.00 0.00 0.00
11.0: 0.39 0.01 0.01 0.05 0.04 0.00 0.00 0.00
11.2: 0.34 0.01 0.01 0.04 0.03 0.00 0.00 0.00
11.4: 0.29 0.01 0.01 0.03 0.02 0.00 0.00 0.00

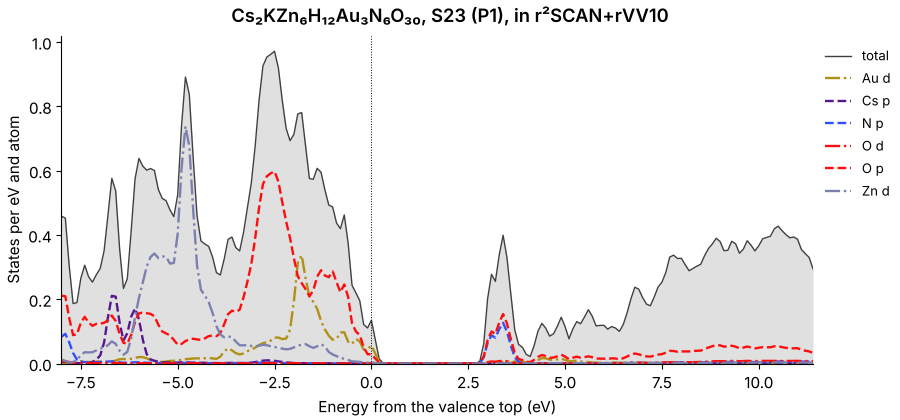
Density of states of S23, smeared by 0.1 eV. The gap on the k-mesh is 3.04 eV. The valence top has most weight on Au d, and the conduction bottom on O p. No bands along a path were calculated for this cell of 60 atoms.

S26, an ordered state, has 60 atoms in the cell that was calculated.
Its relaxation, from the learned potential's structure, with the volume in Å³/atom, the pressure in GPa, the largest force in eV/Å and the energy in meV/atom above the last step's:
12.802 +0.26 0.323 +1.47
12.548 +0.72 0.329 +1.07
12.525 -0.17 0.247 +0.70
12.539 -0.53 0.208 +0.71
12.563 -0.05 0.157 +0.28
12.525 +0.09 0.173 +0.26
12.512 -0.07 0.154 +0.15
12.526 -0.22 0.173 +0.18
12.528 -0.07 0.088 +0.06
12.542 -0.05 0.072 +0.10
12.526 -0.10 0.046 +0.01
12.524 -0.09 0.056 +0.02
12.520 -0.09 0.015 0.00
Relaxed:
P1; a 7.810, b 8.276, c 13.000, α 97.7, β 93.5, γ 114.5
Cs 0.893 0.426 0.330
Cs 0.434 0.847 0.579
K 0.078 0.098 0.498
Zn 0.462 0.615 0.193
Zn 0.565 0.809 0.961
Zn 0.208 0.719 0.065
Zn 0.735 0.522 0.036
Zn 0.258 0.425 0.926
Zn 0.731 0.184 0.853
H 0.155 0.088 0.888
H 0.794 0.162 0.148
H 0.469 0.141 0.221
H 0.774 0.907 0.830
H 0.986 0.754 0.940
H 0.789 0.717 0.203
H 0.425 0.188 0.807
H 0.588 0.533 0.863
H 0.216 0.684 0.852
H 0.858 0.293 0.035
H 0.132 0.388 0.106
H 0.531 0.948 0.138
Au 0.603 0.410 0.697
Au 0.950 0.979 0.070
Au 0.408 0.166 0.039
N 0.776 0.655 0.558
N 0.363 0.431 0.372
N 0.023 0.276 0.716
N 0.074 0.842 0.747
N 0.688 0.940 0.352
N 0.185 0.873 0.298
O 0.916 0.199 0.122
O 0.278 0.192 0.906
O 0.668 0.932 0.849
O 0.554 0.153 0.168
O 0.698 0.595 0.174
O 0.982 0.750 0.015
O 0.986 0.853 0.826
O 0.879 0.185 0.653
O 0.245 0.031 0.282
O 0.823 0.943 0.305
O 0.870 0.568 0.550
O 0.518 0.426 0.382
O 0.710 0.063 0.424
O 0.156 0.835 0.386
O 0.784 0.771 0.506
O 0.268 0.423 0.447
O 0.183 0.350 0.691
O 0.090 0.945 0.683
O 0.003 0.296 0.815
O 0.293 0.444 0.284
O 0.523 0.809 0.327
O 0.142 0.730 0.737
O 0.657 0.628 0.629
O 0.147 0.743 0.222
O 0.276 0.670 0.916
O 0.827 0.355 0.981
O 0.560 0.559 0.934
O 0.526 0.190 0.764
O 0.492 0.821 0.103
O 0.234 0.484 0.080
Cs has 10 or 11 O at 2.99–3.69 Å (uncounted ones from 3.77); K has 8 O at 2.67–2.89 Å; Zn has 4 or 5 O at 1.89–2.16 Å; H has 1 O at 0.97–1.00 Å; Au has 2 O at 1.99–2.05 Å; N has 3 O at 1.22–1.32 Å.
By those neighbours, the Cs polyhedra share corners and edges with one another and form chains; no two K share an anion; the Zn polyhedra share corners and edges with one another and form sheets; no two H share an anion; no two Au share an anion; no two N share an anion. All the bonds between cations and anions together form a three-dimensional network.

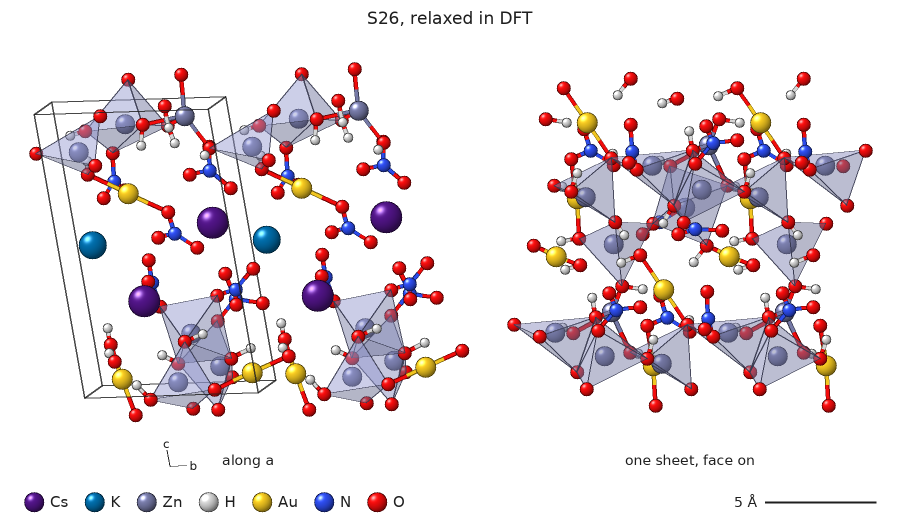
S26, relaxed in DFT, seen along a (left) and as one sheet, face on (right), with its conventional cell outlined. Polyhedra are drawn round Zn where four to nine neighbours enclose it, and the bonds of Cs and K are left out.

Volume 12.52 Å³/atom. Energy +1.4 meV/atom above DFT's lowest, where the learned potential had +3.0 above its own lowest of these.
On the final k-mesh, 4×3×2, the largest force is 0.015 eV/Å.
The gap is 3.29 eV, and direct.
The valence top lies at k = (0.000, 0.000, 0.500) in the calculated cell's axes, and is 50% Au d, 30% O p, 13% Au s and 5% Zn d. Its inverse masses along x, y and z are 0.09, 0.01 and 0.00 per electron mass.
The conduction bottom lies at k = (0.000, 0.000, 0.500) in the calculated cell's axes, and is 40% O p, 33% N p, 8% Au d, 6% Zn s and 6% O s. Its inverse masses along x, y and z are 0.29, 0.19 and 0.06 per electron mass.
The relaxation and the bands in r²SCAN+rVV10 took 7004 s on 16 CPU cores (AMD EPYC).
In our DFT code, on that code's own k-mesh, r²SCAN without rVV10 gives a gap of 3.29 eV and the hybrid with 36.5% exact exchange 6.29 eV. That share is 1/ε∞, with ε∞ = 2.74 from r²SCAN's linear response for F1-1, since this one's own ε∞ wasn't calculated. Adding the shift gives 6.30 eV.
The density of states per eV and atom, smeared by 0.1 eV, against the energy in eV from the valence top. An orbital's share counts only what lies in the atoms' spheres. Energies with no states are left out. Columns: total, H s, N p, O s, O p, Zn d, Cs p, Au d.
-8.0: 0.51 0.01 0.11 0.05 0.23 0.01 0.00 0.00
-7.8: 0.44 0.01 0.09 0.05 0.20 0.01 0.01 0.00
-7.6: 0.31 0.00 0.07 0.04 0.14 0.00 0.00 0.00
-7.4: 0.21 0.02 0.03 0.02 0.10 0.01 0.00 0.00
-7.2: 0.32 0.05 0.01 0.01 0.15 0.03 0.00 0.01
-7.0: 0.22 0.03 0.00 0.01 0.10 0.03 0.00 0.01
-6.8: 0.40 0.05 0.01 0.01 0.18 0.06 0.01 0.01
-6.6: 0.38 0.04 0.00 0.01 0.15 0.06 0.05 0.01
-6.4: 0.49 0.03 0.01 0.01 0.12 0.05 0.21 0.01
-6.2: 0.38 0.02 0.00 0.01 0.08 0.04 0.17 0.01
-6.0: 0.40 0.01 0.00 0.00 0.08 0.07 0.16 0.01
-5.8: 0.53 0.00 0.00 0.00 0.12 0.19 0.11 0.01
-5.6: 0.67 0.01 0.00 0.00 0.17 0.31 0.05 0.02
-5.4: 0.60 0.01 0.00 0.00 0.15 0.34 0.01 0.01
-5.2: 0.54 0.01 0.00 0.00 0.11 0.35 0.01 0.01
-5.0: 0.40 0.01 0.00 0.00 0.08 0.26 0.00 0.01
-4.8: 0.52 0.01 0.00 0.00 0.06 0.40 0.00 0.01
-4.6: 0.88 0.01 0.00 0.00 0.07 0.73 0.00 0.01
-4.4: 0.67 0.01 0.00 0.01 0.07 0.52 0.00 0.01
-4.2: 0.43 0.01 0.00 0.01 0.08 0.27 0.00 0.02
-4.0: 0.33 0.01 0.00 0.01 0.08 0.17 0.00 0.01
-3.8: 0.30 0.01 0.00 0.01 0.09 0.13 0.00 0.02
-3.6: 0.33 0.00 0.00 0.01 0.12 0.09 0.00 0.03
-3.4: 0.40 0.00 0.00 0.01 0.16 0.08 0.00 0.04
-3.2: 0.35 0.00 0.00 0.00 0.17 0.06 0.00 0.03
-3.0: 0.45 0.00 0.00 0.00 0.24 0.05 0.00 0.04
-2.8: 0.61 0.00 0.00 0.00 0.34 0.05 0.00 0.05
-2.6: 0.87 0.00 0.00 0.00 0.52 0.06 0.01 0.06
-2.4: 0.93 0.00 0.00 0.00 0.58 0.06 0.01 0.05
-2.2: 0.88 0.00 0.00 0.00 0.55 0.05 0.01 0.07
-2.0: 0.84 0.00 0.00 0.00 0.50 0.05 0.01 0.10
-1.8: 0.76 0.00 0.00 0.00 0.37 0.05 0.00 0.18
-1.6: 0.84 0.00 0.00 0.00 0.27 0.06 0.00 0.37
-1.4: 0.56 0.00 0.00 0.00 0.19 0.05 0.00 0.22
-1.2: 0.55 0.00 0.00 0.00 0.26 0.05 0.00 0.13
-1.0: 0.49 0.00 0.00 0.00 0.25 0.05 0.00 0.10
-0.8: 0.50 0.00 0.00 0.00 0.27 0.03 0.00 0.10
-0.6: 0.47 0.00 0.00 0.00 0.26 0.02 0.00 0.09
-0.4: 0.50 0.00 0.00 0.00 0.24 0.02 0.00 0.13
-0.2: 0.29 0.00 0.00 0.00 0.15 0.01 0.00 0.07
0.0: 0.14 0.00 0.00 0.00 0.04 0.01 0.00 0.05
0.2: 0.01 0.00 0.00 0.00 0.00 0.00 0.00 0.01
3.2: 0.13 0.00 0.04 0.00 0.05 0.00 0.00 0.00
3.4: 0.26 0.00 0.08 0.00 0.09 0.00 0.00 0.01
3.6: 0.34 0.00 0.11 0.00 0.13 0.00 0.00 0.01
3.8: 0.29 0.00 0.08 0.01 0.11 0.00 0.00 0.01
4.0: 0.10 0.00 0.02 0.00 0.03 0.00 0.00 0.01
4.2: 0.05 0.00 0.00 0.00 0.01 0.00 0.00 0.01
4.4: 0.06 0.00 0.00 0.00 0.01 0.00 0.00 0.01
4.6: 0.13 0.00 0.00 0.01 0.03 0.00 0.00 0.02
4.8: 0.10 0.00 0.00 0.01 0.02 0.00 0.00 0.01
5.0: 0.14 0.00 0.00 0.01 0.03 0.00 0.00 0.01
5.2: 0.07 0.00 0.00 0.00 0.01 0.00 0.00 0.01
5.4: 0.09 0.00 0.00 0.00 0.01 0.00 0.00 0.01
5.6: 0.16 0.00 0.00 0.01 0.02 0.00 0.00 0.01
5.8: 0.14 0.00 0.00 0.01 0.02 0.00 0.00 0.00
6.0: 0.10 0.00 0.00 0.01 0.01 0.00 0.00 0.00
6.2: 0.11 0.00 0.00 0.01 0.01 0.00 0.00 0.00
6.4: 0.11 0.00 0.00 0.01 0.02 0.00 0.00 0.00
6.6: 0.11 0.00 0.00 0.01 0.01 0.00 0.00 0.00
6.8: 0.15 0.00 0.00 0.01 0.02 0.00 0.00 0.00
7.0: 0.18 0.00 0.00 0.01 0.03 0.00 0.00 0.00
7.2: 0.18 0.00 0.00 0.01 0.02 0.00 0.00 0.00
7.4: 0.26 0.00 0.00 0.01 0.03 0.00 0.00 0.00
7.6: 0.23 0.00 0.00 0.01 0.03 0.00 0.00 0.00
7.8: 0.27 0.00 0.00 0.01 0.03 0.00 0.00 0.00
8.0: 0.33 0.00 0.00 0.01 0.04 0.00 0.00 0.00
8.2: 0.30 0.00 0.00 0.01 0.03 0.00 0.00 0.00
8.4: 0.30 0.00 0.00 0.01 0.04 0.00 0.00 0.00
8.6: 0.32 0.00 0.00 0.01 0.04 0.00 0.00 0.00
8.8: 0.31 0.00 0.00 0.01 0.04 0.00 0.00 0.00
9.0: 0.35 0.00 0.00 0.01 0.05 0.00 0.00 0.00
9.2: 0.35 0.00 0.00 0.01 0.05 0.00 0.00 0.00
9.4: 0.38 0.00 0.01 0.01 0.06 0.00 0.00 0.00
9.6: 0.40 0.00 0.01 0.01 0.06 0.00 0.00 0.00
9.8: 0.39 0.00 0.01 0.01 0.06 0.00 0.00 0.00
10.0: 0.39 0.00 0.01 0.01 0.06 0.00 0.00 0.00
10.2: 0.39 0.00 0.01 0.01 0.06 0.00 0.00 0.00
10.4: 0.37 0.00 0.00 0.01 0.05 0.00 0.00 0.00
10.6: 0.40 0.00 0.01 0.01 0.05 0.00 0.00 0.00
10.8: 0.43 0.01 0.01 0.01 0.06 0.00 0.00 0.00
11.0: 0.40 0.01 0.01 0.01 0.05 0.00 0.00 0.00
11.2: 0.36 0.01 0.01 0.01 0.04 0.00 0.00 0.00
11.4: 0.37 0.01 0.01 0.01 0.04 0.00 0.00 0.00
11.6: 0.33 0.01 0.01 0.01 0.04 0.00 0.00 0.00

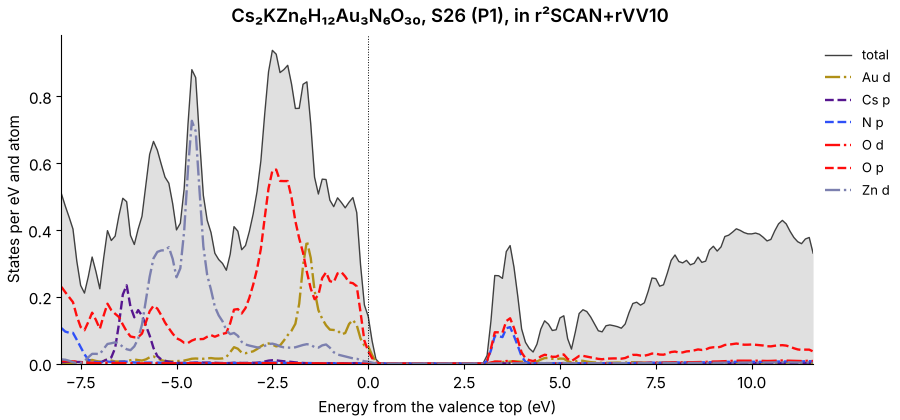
Density of states of S26, smeared by 0.1 eV. The gap on the k-mesh is 3.29 eV. The valence top has most weight on Au d, and the conduction bottom on O p. No bands along a path were calculated for this cell of 60 atoms.

S34, an ordered state, has 60 atoms in the cell that was calculated.
Its relaxation, from the learned potential's structure, with the volume in Å³/atom, the pressure in GPa, the largest force in eV/Å and the energy in meV/atom above the last step's:
12.810 +0.21 0.286 +1.53
12.555 +0.73 0.282 +1.19
12.564 -0.20 0.356 +0.99
12.611 -0.55 0.247 +0.52
12.589 -0.19 0.198 +0.39
12.562 +0.11 0.240 +0.30
12.552 -0.08 0.258 +0.13
12.551 -0.23 0.212 +0.15
12.566 -0.14 0.084 +0.06
12.548 -0.12 0.102 +0.06
12.542 -0.14 0.082 +0.03
12.527 -0.09 0.095 +0.02
12.542 -0.13 0.064 +0.01
12.534 -0.12 0.065 +0.01
12.529 -0.09 0.032 0.00
Relaxed:
P1; a 7.893, b 8.459, c 12.807, α 98.7, β 93.1, γ 116.1
Cs 0.837 0.451 0.350
Cs 0.420 0.882 0.566
K 0.076 0.107 0.488
Zn 0.473 0.627 0.195
Zn 0.568 0.804 0.962
Zn 0.202 0.698 0.062
Zn 0.747 0.531 0.030
Zn 0.272 0.418 0.925
Zn 0.742 0.186 0.864
H 0.171 0.085 0.884
H 0.824 0.170 0.159
H 0.482 0.146 0.219
H 0.772 0.908 0.828
H 0.002 0.764 0.936
H 0.801 0.745 0.191
H 0.445 0.201 0.809
H 0.601 0.542 0.854
H 0.219 0.666 0.848
H 0.878 0.313 0.045
H 0.150 0.383 0.108
H 0.533 0.952 0.136
Au 0.658 0.383 0.684
Au 0.966 0.985 0.069
Au 0.429 0.171 0.037
N 0.710 0.669 0.578
N 0.356 0.407 0.373
N 0.034 0.254 0.719
N 0.076 0.832 0.739
N 0.682 0.953 0.350
N 0.168 0.846 0.281
O 0.937 0.205 0.124
O 0.294 0.191 0.903
O 0.674 0.937 0.855
O 0.571 0.159 0.168
O 0.711 0.619 0.169
O 0.997 0.760 0.012
O 0.992 0.848 0.820
O 0.891 0.166 0.653
O 0.226 0.987 0.248
O 0.816 0.954 0.304
O 0.777 0.552 0.584
O 0.429 0.430 0.286
O 0.705 0.082 0.421
O 0.137 0.838 0.375
O 0.747 0.747 0.503
O 0.414 0.336 0.435
O 0.198 0.324 0.697
O 0.088 0.926 0.672
O 0.011 0.276 0.819
O 0.232 0.455 0.394
O 0.516 0.820 0.327
O 0.144 0.724 0.730
O 0.618 0.693 0.647
O 0.134 0.699 0.218
O 0.277 0.653 0.913
O 0.855 0.374 0.989
O 0.572 0.561 0.927
O 0.546 0.192 0.770
O 0.491 0.823 0.103
O 0.252 0.479 0.082
Cs has 9 or 10 O at 2.93–3.42 Å; K has 9 O at 2.72–3.11 Å; Zn has 4 or 5 O at 1.89–2.15 Å; H has 1 O at 0.97–1.00 Å; Au has 2 O at 1.99–2.06 Å; N has 3 O at 1.23–1.31 Å.
By those neighbours, the Cs polyhedra share corners with one another and form sheets; no two K share an anion; the Zn polyhedra share corners and edges with one another and form sheets; no two H share an anion; no two Au share an anion; no two N share an anion. All the bonds between cations and anions together form a three-dimensional network.

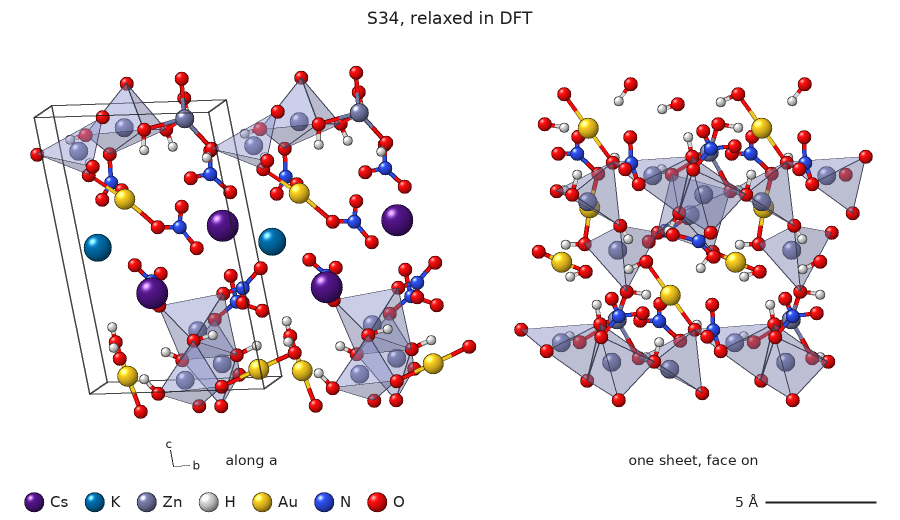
S34, relaxed in DFT, seen along a (left) and as one sheet, face on (right), with its conventional cell outlined. Polyhedra are drawn round Zn where four to nine neighbours enclose it, and the bonds of Cs and K are left out.

Volume 12.53 Å³/atom. Energy +2.3 meV/atom above DFT's lowest, where the learned potential had +3.3 above its own lowest of these.
On the final k-mesh, 4×3×2, the largest force is 0.030 eV/Å.
The gap is 3.24 eV, and the smallest direct one 3.26 eV.
The valence top lies at k = (0.500, 0.333, 0.500) in the calculated cell's axes, and is 47% Au d, 32% O p, 13% Au s and 6% Zn d. Its inverse masses along x, y and z are 0.16, 0.03 and 0.00 per electron mass.
The conduction bottom lies at k = (0.000, 0.000, 0.500) in the calculated cell's axes, and is 47% O p and 41% N p. Its inverse masses along x, y and z are 0.15, 0.15 and 0.04 per electron mass.
The relaxation and the bands in r²SCAN+rVV10 took 7884 s on 16 CPU cores (AMD EPYC).
In our DFT code, on that code's own k-mesh, r²SCAN without rVV10 gives a gap of 3.23 eV and the hybrid with 36.5% exact exchange 6.27 eV. That share is 1/ε∞, with ε∞ = 2.74 from r²SCAN's linear response for F1-1, since this one's own ε∞ wasn't calculated. Adding the shift gives 6.28 eV.
The density of states per eV and atom, smeared by 0.1 eV, against the energy in eV from the valence top. An orbital's share counts only what lies in the atoms' spheres. Energies with no states are left out. Columns: total, N p, O s, O p, K d, Zn d, Cs p, Au d.
-8.0: 0.60 0.13 0.07 0.27 0.00 0.01 0.01 0.00
-7.8: 0.46 0.09 0.05 0.21 0.00 0.01 0.00 0.00
-7.6: 0.13 0.03 0.02 0.06 0.00 0.00 0.00 0.00
-7.4: 0.21 0.02 0.01 0.10 0.00 0.01 0.00 0.01
-7.2: 0.25 0.00 0.01 0.12 0.00 0.03 0.00 0.01
-7.0: 0.25 0.00 0.01 0.12 0.00 0.03 0.00 0.01
-6.8: 0.35 0.01 0.01 0.16 0.00 0.05 0.01 0.01
-6.6: 0.32 0.00 0.01 0.13 0.00 0.05 0.03 0.00
-6.4: 0.48 0.01 0.01 0.11 0.00 0.05 0.20 0.01
-6.2: 0.57 0.01 0.01 0.10 0.00 0.05 0.30 0.01
-6.0: 0.41 0.00 0.00 0.08 0.00 0.06 0.17 0.01
-5.8: 0.40 0.00 0.00 0.11 0.00 0.16 0.04 0.01
-5.6: 0.59 0.00 0.00 0.16 0.00 0.31 0.01 0.02
-5.4: 0.64 0.00 0.00 0.16 0.00 0.37 0.01 0.01
-5.2: 0.51 0.00 0.00 0.11 0.00 0.32 0.00 0.01
-5.0: 0.45 0.00 0.00 0.08 0.00 0.30 0.00 0.01
-4.8: 0.49 0.00 0.00 0.07 0.00 0.36 0.00 0.01
-4.6: 0.86 0.00 0.00 0.07 0.00 0.71 0.00 0.01
-4.4: 0.70 0.00 0.00 0.07 0.00 0.56 0.00 0.01
-4.2: 0.40 0.00 0.01 0.07 0.00 0.25 0.00 0.01
-4.0: 0.39 0.00 0.01 0.11 0.00 0.19 0.00 0.02
-3.8: 0.34 0.00 0.01 0.10 0.00 0.14 0.00 0.01
-3.6: 0.31 0.00 0.01 0.12 0.00 0.08 0.00 0.03
-3.4: 0.40 0.00 0.01 0.17 0.00 0.08 0.00 0.04
-3.2: 0.36 0.00 0.00 0.17 0.00 0.06 0.00 0.03
-3.0: 0.47 0.00 0.00 0.23 0.00 0.06 0.00 0.05
-2.8: 0.68 0.00 0.00 0.39 0.00 0.05 0.01 0.05
-2.6: 0.94 0.00 0.00 0.58 0.00 0.06 0.01 0.06
-2.4: 0.91 0.00 0.00 0.57 0.00 0.05 0.01 0.05
-2.2: 0.88 0.00 0.00 0.55 0.00 0.05 0.01 0.06
-2.0: 0.76 0.00 0.00 0.46 0.00 0.05 0.00 0.08
-1.8: 0.67 0.00 0.00 0.33 0.00 0.06 0.00 0.14
-1.6: 0.73 0.00 0.00 0.22 0.00 0.05 0.00 0.33
-1.4: 0.65 0.00 0.00 0.21 0.00 0.05 0.00 0.28
-1.2: 0.60 0.00 0.00 0.27 0.00 0.06 0.00 0.16
-1.0: 0.52 0.00 0.00 0.27 0.00 0.05 0.00 0.10
-0.8: 0.50 0.00 0.00 0.29 0.00 0.03 0.00 0.09
-0.6: 0.39 0.00 0.00 0.20 0.00 0.02 0.00 0.09
-0.4: 0.46 0.00 0.00 0.21 0.00 0.02 0.00 0.13
-0.2: 0.33 0.00 0.00 0.16 0.00 0.01 0.00 0.10
0.0: 0.16 0.00 0.00 0.05 0.00 0.01 0.00 0.06
0.2: 0.01 0.00 0.00 0.00 0.00 0.00 0.00 0.01
3.2: 0.15 0.05 0.00 0.05 0.00 0.00 0.00 0.00
3.4: 0.41 0.13 0.00 0.15 0.00 0.00 0.00 0.01
3.6: 0.29 0.09 0.00 0.11 0.00 0.00 0.00 0.01
3.8: 0.19 0.05 0.01 0.07 0.00 0.00 0.00 0.01
4.0: 0.08 0.01 0.00 0.02 0.00 0.00 0.00 0.01
4.2: 0.05 0.00 0.00 0.01 0.00 0.00 0.00 0.01
4.4: 0.03 0.00 0.00 0.01 0.00 0.00 0.00 0.00
4.6: 0.10 0.00 0.01 0.02 0.00 0.00 0.00 0.01
4.8: 0.11 0.00 0.01 0.02 0.00 0.00 0.00 0.01
5.0: 0.12 0.00 0.01 0.02 0.00 0.00 0.00 0.02
5.2: 0.13 0.00 0.01 0.02 0.00 0.00 0.00 0.01
5.4: 0.10 0.00 0.00 0.02 0.00 0.00 0.00 0.01
5.6: 0.12 0.00 0.01 0.02 0.00 0.00 0.00 0.01
5.8: 0.15 0.00 0.01 0.02 0.00 0.00 0.00 0.00
6.0: 0.12 0.00 0.01 0.02 0.00 0.00 0.00 0.00
6.2: 0.11 0.00 0.01 0.02 0.00 0.00 0.00 0.00
6.4: 0.13 0.00 0.01 0.02 0.00 0.00 0.00 0.00
6.6: 0.11 0.00 0.01 0.01 0.00 0.00 0.00 0.00
6.8: 0.15 0.00 0.01 0.02 0.00 0.00 0.00 0.00
7.0: 0.22 0.00 0.01 0.03 0.00 0.00 0.00 0.00
7.2: 0.18 0.00 0.01 0.03 0.00 0.00 0.00 0.00
7.4: 0.18 0.00 0.01 0.02 0.00 0.00 0.00 0.00
7.6: 0.27 0.00 0.01 0.03 0.00 0.00 0.00 0.00
7.8: 0.34 0.00 0.02 0.04 0.00 0.00 0.00 0.00
8.0: 0.35 0.00 0.01 0.04 0.01 0.00 0.00 0.00
8.2: 0.31 0.00 0.01 0.04 0.01 0.00 0.00 0.00
8.4: 0.28 0.00 0.01 0.04 0.01 0.00 0.00 0.00
8.6: 0.28 0.00 0.01 0.04 0.01 0.00 0.00 0.00
8.8: 0.35 0.00 0.01 0.05 0.01 0.00 0.00 0.00
9.0: 0.36 0.00 0.01 0.05 0.01 0.00 0.00 0.00
9.2: 0.35 0.00 0.01 0.05 0.01 0.00 0.00 0.00
9.4: 0.37 0.00 0.01 0.05 0.02 0.00 0.00 0.00
9.6: 0.38 0.00 0.01 0.05 0.02 0.00 0.00 0.00
9.8: 0.39 0.01 0.01 0.05 0.02 0.00 0.00 0.00
10.0: 0.36 0.01 0.01 0.05 0.02 0.00 0.00 0.00
10.2: 0.37 0.01 0.01 0.06 0.02 0.00 0.00 0.00
10.4: 0.40 0.01 0.01 0.06 0.03 0.00 0.00 0.00
10.6: 0.39 0.01 0.01 0.05 0.04 0.00 0.00 0.00
10.8: 0.42 0.01 0.01 0.05 0.06 0.00 0.00 0.00
11.0: 0.44 0.01 0.01 0.05 0.06 0.00 0.00 0.00
11.2: 0.40 0.01 0.01 0.05 0.04 0.00 0.00 0.00
11.4: 0.30 0.00 0.01 0.04 0.02 0.00 0.00 0.00
11.6: 0.27 0.01 0.00 0.03 0.02 0.00 0.00 0.00

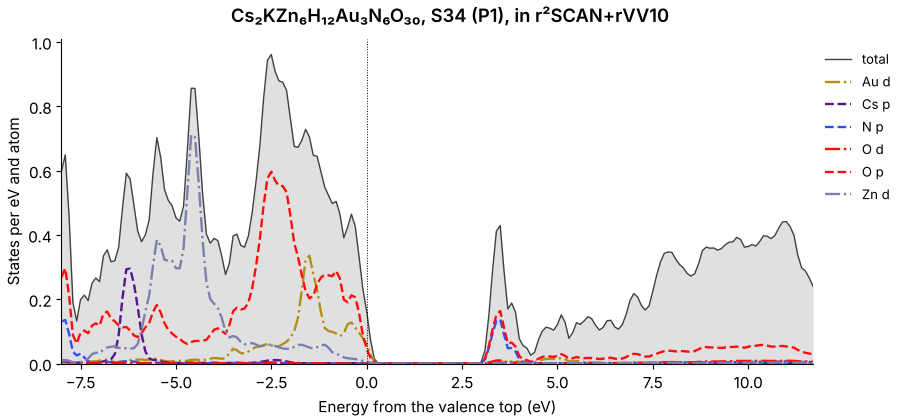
Density of states of S34, smeared by 0.1 eV. The gap on the k-mesh is 3.24 eV. The valence top has most weight on Au d, and the conduction bottom on O p. No bands along a path were calculated for this cell of 60 atoms.
